# The electronic structure of K4TlSb6AuO18, state by state

The nominal charges in K4TlSb6AuO18 are K +1, Tl +1, Sb +5, Au +1 and O -2. A search with a learned interatomic potential found its low states, of which a few were chosen to stand for the rest. The states were relaxed in DFT (VASP 6.6.1, r²SCAN+rVV10, PAW, a cutoff of 600 eV, no spin-orbit coupling and no U), keeping their symmetry. They were picked by the potential's energies, as the lowest states of the close polymorphs and of some unlike ones, with samples of the orderings, so some low states are left out. The relaxations used a coarser k-mesh than the final energies and bands. A structure is given by its space group, its conventional cell in Å and degrees, and one atom of each site, with its Wyckoff position and fractional coordinates. Wave vectors and meshes refer to the primitive cell that was calculated, which isn't always the one printed. An atom's neighbours are those within 1.2 times the distance of its nearest, with each distance scaled by the two atoms' covalent radii, and any within the sum of those radii.

F1-1, an ordered state, has 60 atoms in the cell that was calculated.
Its relaxation, from the learned potential's structure, with the volume in Å³/atom, the pressure in GPa, the largest force in eV/Å and the energy in meV/atom above the last step's:
15.296 +2.46 0.377 +2.47
15.476 +0.14 0.026 +0.01
15.496 +0.07 0.020 0.00
Relaxed:
P1; a 9.282, b 9.316, c 12.849, α 96.9, β 98.2, γ 119.9
K 0.367 0.046 0.540
K 0.085 0.033 0.012
K 0.008 0.682 0.465
K 0.666 0.006 0.463
K 0.024 0.369 0.536
K 0.333 0.352 0.461
K 0.768 0.636 0.007
K 0.697 0.704 0.537
Tl 0.503 0.844 0.035
Tl 0.524 0.191 0.961
Sb 0.773 0.447 0.740
Sb 0.933 0.947 0.265
Sb 0.107 0.778 0.749
Sb 0.600 0.608 0.255
Sb 0.436 0.776 0.741
Sb 0.595 0.276 0.258
Sb 0.772 0.107 0.747
Sb 0.263 0.945 0.255
Sb 0.100 0.106 0.741
Sb 0.260 0.613 0.255
Sb 0.441 0.449 0.744
Sb 0.922 0.269 0.252
Au 0.957 0.400 0.998
Au 0.306 0.432 0.996
O 0.970 0.112 0.169
O 0.025 0.841 0.169
O 0.695 0.785 0.170
O 0.004 0.875 0.652
O 0.270 0.815 0.652
O 0.941 0.547 0.652
O 0.168 0.044 0.354
O 0.897 0.113 0.353
O 0.829 0.776 0.354
O 0.268 0.732 0.834
O 0.215 0.017 0.835
O 0.929 0.680 0.834
O 0.644 0.451 0.168
O 0.684 0.161 0.167
O 0.357 0.119 0.167
O 0.677 0.214 0.655
O 0.936 0.146 0.652
O 0.605 0.878 0.651
O 0.833 0.378 0.346
O 0.559 0.441 0.349
O 0.497 0.107 0.350
O 0.935 0.065 0.834
O 0.885 0.349 0.836
O 0.597 0.013 0.832
O 0.305 0.784 0.166
O 0.357 0.504 0.160
O 0.019 0.449 0.161
O 0.334 0.542 0.650
O 0.600 0.475 0.648
O 0.272 0.216 0.656
O 0.492 0.701 0.344
O 0.228 0.776 0.348
O 0.158 0.439 0.340
O 0.599 0.396 0.830
O 0.551 0.682 0.832
O 0.265 0.350 0.835
K has 5 or 6 O at 2.55–3.02 Å; Tl has 5 O at 2.57–3.06 Å; Sb has 6 O at 1.97–2.08 Å; Au has 2 O at 2.02–2.04 Å.
By those neighbours, the K polyhedra share corners and edges with one another and form isolated groups and sheets; the Tl polyhedra share corners with one another and form isolated groups; the Sb polyhedra share edges with one another and form sheets; no two Au share an anion. All the bonds between cations and anions together form a three-dimensional network.

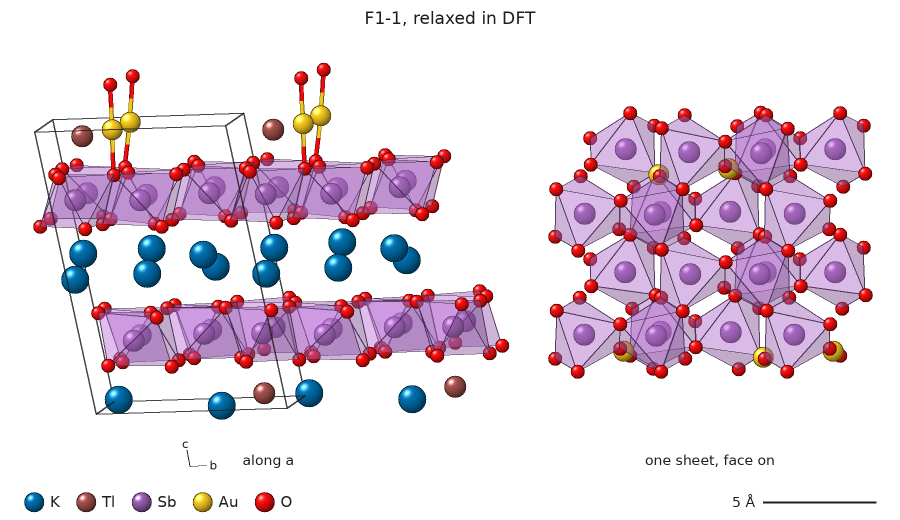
F1-1, relaxed in DFT, seen along a (left) and as one sheet, face on (right), with its conventional cell outlined. Polyhedra are drawn round Sb, and the bonds of K and Tl are left out.

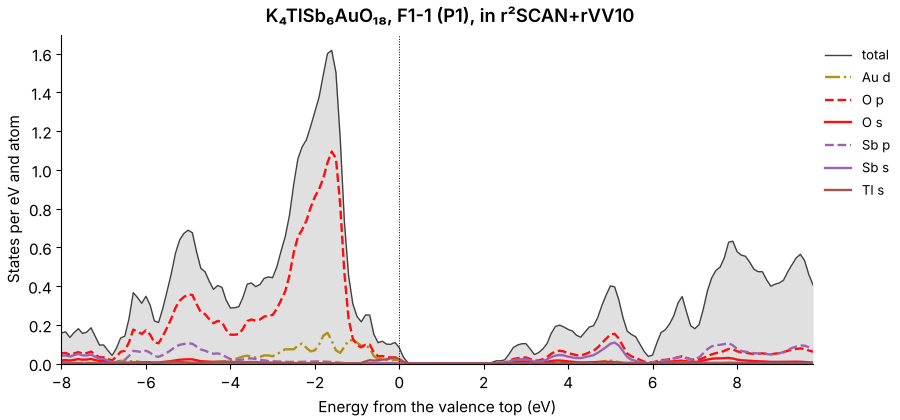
Density of states of F1-1, smeared by 0.1 eV. The gap on the k-mesh is 2.32 eV. The valence top has most weight on Tl s, and the conduction bottom on O p. No bands along a path were calculated for this cell of 60 atoms.

F1-14, an ordering of polymorph F1, has 60 atoms in the cell that was calculated.
Its relaxation, from the learned potential's structure, with the volume in Å³/atom, the pressure in GPa, the largest force in eV/Å and the energy in meV/atom above the last step's:
15.303 +2.52 0.387 +2.53
15.495 +0.12 0.022 +0.02
15.508 +0.06 0.012 0.00
Relaxed:
P1; a 9.286, b 9.311, c 12.729, α 84.0, β 77.0, γ 60.2
K 0.038 0.319 0.462
K 0.674 0.331 0.536
K 0.007 0.660 0.539
K 0.181 0.311 0.029
K 0.361 0.665 0.461
K 0.347 0.993 0.536
K 0.664 0.110 0.005
K 0.702 0.995 0.462
Tl 0.566 0.522 0.018
Tl 0.871 0.677 0.960
Sb 0.430 0.326 0.264
Sb 0.945 0.001 0.739
Sb 0.767 0.327 0.254
Sb 0.608 0.002 0.745
Sb 0.765 0.659 0.258
Sb 0.278 0.329 0.742
Sb 0.100 0.654 0.252
Sb 0.947 0.328 0.747
Sb 0.096 0.997 0.253
Sb 0.615 0.658 0.736
Sb 0.440 0.991 0.253
Sb 0.281 0.658 0.746
Au 0.090 0.868 0.997
Au 0.413 0.890 0.995
O 0.124 0.870 0.834
O 0.838 0.202 0.832
O 0.791 0.920 0.830
O 0.870 0.127 0.347
O 0.806 0.458 0.349
O 0.539 0.394 0.353
O 0.047 0.128 0.651
O 0.108 0.794 0.655
O 0.773 0.063 0.649
O 0.716 0.531 0.167
O 0.000 0.197 0.165
O 0.660 0.252 0.170
O 0.454 0.203 0.836
O 0.174 0.535 0.834
O 0.121 0.259 0.836
O 0.199 0.464 0.352
O 0.137 0.794 0.339
O 0.871 0.731 0.347
O 0.374 0.462 0.651
O 0.441 0.127 0.651
O 0.107 0.395 0.651
O 0.051 0.863 0.159
O 0.333 0.524 0.169
O 0.999 0.575 0.167
O 0.790 0.542 0.828
O 0.505 0.868 0.834
O 0.461 0.584 0.829
O 0.534 0.794 0.347
O 0.468 0.125 0.353
O 0.210 0.054 0.341
O 0.702 0.801 0.653
O 0.780 0.457 0.648
O 0.439 0.729 0.648
O 0.387 0.197 0.168
O 0.670 0.863 0.166
O 0.334 0.916 0.158
K has 6 O at 2.56–3.06 Å; Tl has 5 O at 2.54–3.00 Å; Sb has 6 O at 1.97–2.08 Å; Au has 2 O at 2.02–2.04 Å.
By those neighbours, the K polyhedra share edges with one another and form isolated groups and sheets; the Tl polyhedra share corners with one another and form isolated groups; the Sb polyhedra share edges with one another and form sheets; no two Au share an anion. All the bonds between cations and anions together form a three-dimensional network.

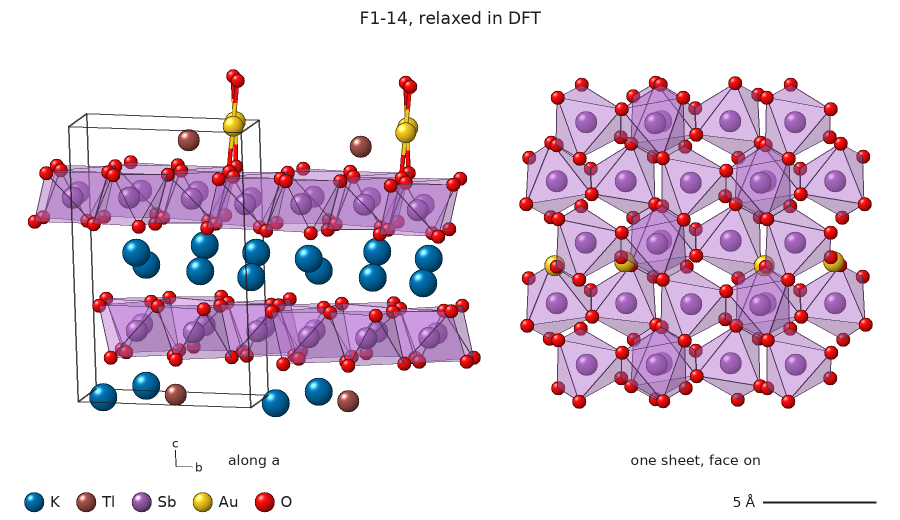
F1-14, relaxed in DFT, seen along a (left) and as one sheet, face on (right), with its conventional cell outlined. Polyhedra are drawn round Sb, and the bonds of K and Tl are left out.

Volume 15.51 Å³/atom. Energy +0.4 meV/atom above DFT's lowest, where the learned potential had +0.6 above its own lowest of these.
On the final k-mesh, 3×3×2, the largest force is 0.020 eV/Å.
The gap is 2.41 eV, and the smallest direct one 2.46 eV.
The valence top lies at k = (0.333, 0.333, 0.500) in the calculated cell's axes, and is 36% O p, 26% Tl s, 25% Au d and 5% Au s. Its inverse masses along x, y and z are 0.08, 0.03 and 0.05 per electron mass.
The conduction bottom lies at k = (0.000, 0.000, 0.000) in the calculated cell's axes, and is 31% O p, 27% Sb s, 16% O s, 9% K s and 5% Au d. Its inverse masses along x, y and z are 1.77, 1.63 and 0.05 per electron mass.
The relaxation and the bands in r²SCAN+rVV10 took 6801 s on 16 CPU cores (AMD EPYC).
In our DFT code, on that code's own k-mesh, r²SCAN without rVV10 gives a gap of 2.41 eV and the hybrid with 28.8% exact exchange 4.38 eV. That share is 1/ε∞, with ε∞ = 3.48 from r²SCAN's linear response for F1-1, since this one's own ε∞ wasn't calculated. Adding the shift gives 4.38 eV.
The bands nearest the valence top, in eV from it:
Γ: -1.22 -1.17 -1.01 -0.95 -0.69 -0.58 -0.47 -0.05 2.41 2.72 3.68 4.03 4.31 4.47 4.55 4.64
X: -1.22 -1.16 -1.01 -0.95 -0.69 -0.58 -0.42 -0.04 2.42 2.67 3.67 4.06 4.31 4.47 4.57 4.65
Y: -1.20 -1.17 -0.99 -0.93 -0.68 -0.56 -0.40 -0.04 2.89 3.48 3.51 3.64 3.82 4.21 4.28 4.71
Z: -1.17 -1.17 -1.00 -0.91 -0.71 -0.68 -0.19 0.01 3.09 3.29 3.51 3.59 3.85 4.13 4.28 4.45
R: -1.17 -1.16 -1.02 -0.90 -0.71 -0.67 -0.15 0.01 2.99 3.41 3.48 3.61 3.95 4.06 4.28 4.39
T: -1.19 -1.15 -1.01 -0.91 -0.71 -0.68 -0.15 0.00 2.96 3.35 3.57 3.63 3.93 4.05 4.27 4.38
U: -1.16 -1.16 -1.00 -0.91 -0.71 -0.68 -0.18 0.02 3.15 3.29 3.47 3.52 3.84 4.14 4.31 4.44
V: -1.20 -1.16 -0.99 -0.93 -0.68 -0.56 -0.37 -0.04 2.99 3.36 3.50 3.57 3.87 4.21 4.28 4.71
0.2 of the way from Γ to X: -1.22 -1.17 -1.01 -0.95 -0.69 -0.58 -0.47 -0.05 2.41 2.71 3.68 4.04 4.31 4.47 4.55 4.64
0.4 of the way from Γ to X: -1.22 -1.17 -1.01 -0.95 -0.69 -0.58 -0.46 -0.05 2.41 2.70 3.68 4.04 4.31 4.47 4.56 4.64
0.6 of the way from Γ to X: -1.22 -1.16 -1.01 -0.95 -0.69 -0.58 -0.44 -0.04 2.42 2.69 3.67 4.05 4.31 4.47 4.56 4.65
0.8 of the way from Γ to X: -1.22 -1.16 -1.01 -0.95 -0.69 -0.58 -0.43 -0.04 2.42 2.67 3.67 4.06 4.31 4.47 4.57 4.65
0.2 of the way from Y to Γ: -1.20 -1.17 -0.99 -0.93 -0.68 -0.56 -0.41 -0.04 2.83 3.32 3.53 3.75 3.90 4.23 4.29 4.70
0.4 of the way from Y to Γ: -1.20 -1.17 -0.99 -0.94 -0.68 -0.57 -0.43 -0.04 2.69 3.09 3.60 3.80 4.08 4.29 4.35 4.67
0.6 of the way from Y to Γ: -1.21 -1.17 -1.00 -0.94 -0.68 -0.57 -0.45 -0.05 2.55 2.90 3.65 3.88 4.23 4.39 4.42 4.61
0.8 of the way from Y to Γ: -1.21 -1.17 -1.01 -0.95 -0.69 -0.58 -0.47 -0.05 2.45 2.77 3.67 3.98 4.30 4.47 4.51 4.56
0.2 of the way from Γ to Z: -1.21 -1.17 -1.01 -0.95 -0.69 -0.61 -0.43 -0.04 2.46 2.76 3.65 4.02 4.28 4.46 4.51 4.58
0.4 of the way from Γ to Z: -1.19 -1.17 -1.01 -0.94 -0.69 -0.64 -0.34 -0.03 2.58 2.89 3.58 3.96 4.23 4.32 4.45 4.54
0.6 of the way from Γ to Z: -1.18 -1.17 -1.00 -0.92 -0.70 -0.67 -0.26 -0.01 2.76 3.07 3.49 3.87 4.11 4.19 4.39 4.48
0.8 of the way from Γ to Z: -1.17 -1.17 -1.00 -0.91 -0.71 -0.68 -0.20 0.01 2.96 3.29 3.40 3.75 3.92 4.15 4.31 4.46
0.2 of the way from R to Γ: -1.17 -1.16 -1.02 -0.91 -0.71 -0.67 -0.17 0.00 2.90 3.25 3.53 3.78 3.95 4.06 4.33 4.40
0.4 of the way from R to Γ: -1.18 -1.16 -1.02 -0.92 -0.70 -0.66 -0.23 -0.02 2.72 3.06 3.61 3.94 4.02 4.11 4.39 4.47
0.6 of the way from R to Γ: -1.19 -1.16 -1.01 -0.93 -0.69 -0.64 -0.32 -0.03 2.56 2.89 3.65 3.98 4.12 4.30 4.46 4.55
0.8 of the way from R to Γ: -1.21 -1.17 -1.01 -0.94 -0.69 -0.61 -0.42 -0.04 2.45 2.77 3.67 4.02 4.23 4.45 4.54 4.60
0.2 of the way from Γ to T: -1.21 -1.17 -1.01 -0.94 -0.69 -0.61 -0.42 -0.04 2.45 2.77 3.67 4.02 4.23 4.44 4.54 4.60
0.4 of the way from Γ to T: -1.19 -1.17 -1.01 -0.93 -0.69 -0.65 -0.33 -0.03 2.56 2.89 3.65 3.97 4.12 4.31 4.46 4.55
0.6 of the way from Γ to T: -1.18 -1.17 -1.01 -0.92 -0.70 -0.67 -0.24 -0.02 2.72 3.08 3.59 3.91 4.03 4.13 4.39 4.46
0.8 of the way from Γ to T: -1.18 -1.16 -1.01 -0.91 -0.71 -0.68 -0.18 0.00 2.88 3.28 3.51 3.81 3.94 4.06 4.32 4.40
0.2 of the way from U to Γ: -1.17 -1.16 -1.01 -0.91 -0.71 -0.68 -0.20 0.01 3.00 3.23 3.45 3.72 3.89 4.16 4.34 4.45
0.4 of the way from U to Γ: -1.18 -1.16 -1.01 -0.92 -0.70 -0.66 -0.25 -0.01 2.77 3.05 3.51 3.88 4.07 4.20 4.40 4.48
0.6 of the way from U to Γ: -1.19 -1.16 -1.01 -0.93 -0.70 -0.64 -0.33 -0.03 2.58 2.89 3.58 3.96 4.23 4.31 4.46 4.54
0.8 of the way from U to Γ: -1.21 -1.17 -1.01 -0.95 -0.69 -0.61 -0.42 -0.04 2.45 2.77 3.65 4.02 4.28 4.46 4.51 4.58
0.2 of the way from Γ to V: -1.21 -1.17 -1.01 -0.95 -0.69 -0.58 -0.46 -0.05 2.45 2.76 3.67 3.98 4.30 4.48 4.51 4.56
0.4 of the way from Γ to V: -1.21 -1.16 -1.00 -0.94 -0.68 -0.57 -0.43 -0.04 2.57 2.86 3.65 3.89 4.22 4.39 4.43 4.61
0.6 of the way from Γ to V: -1.20 -1.16 -1.00 -0.94 -0.68 -0.57 -0.40 -0.04 2.76 2.99 3.62 3.83 4.05 4.29 4.36 4.67
0.8 of the way from Γ to V: -1.20 -1.16 -0.99 -0.93 -0.68 -0.56 -0.38 -0.04 2.93 3.16 3.57 3.72 3.89 4.23 4.30 4.70
The density of states per eV and atom, smeared by 0.1 eV, against the energy in eV from the valence top. An orbital's share counts only what lies in the atoms' spheres. Energies with no states are left out. Columns: total, O p, K d, Sb s, Sb p, Au d.
-8.0: 0.13 0.04 0.00 0.03 0.00 0.01
-7.8: 0.16 0.05 0.00 0.04 0.00 0.01
-7.6: 0.16 0.05 0.00 0.04 0.00 0.00
-7.4: 0.15 0.05 0.00 0.04 0.00 0.00
-7.2: 0.19 0.06 0.00 0.05 0.00 0.00
-7.0: 0.09 0.03 0.00 0.02 0.00 0.00
-6.8: 0.07 0.02 0.00 0.02 0.00 0.00
-6.6: 0.09 0.04 0.00 0.00 0.01 0.01
-6.4: 0.13 0.06 0.00 0.00 0.02 0.01
-6.2: 0.38 0.18 0.00 0.01 0.07 0.01
-6.0: 0.31 0.15 0.00 0.00 0.06 0.01
-5.8: 0.30 0.15 0.00 0.00 0.06 0.00
-5.6: 0.24 0.12 0.00 0.00 0.04 0.00
-5.4: 0.39 0.19 0.00 0.00 0.06 0.01
-5.2: 0.57 0.29 0.00 0.00 0.09 0.01
-5.0: 0.62 0.32 0.00 0.00 0.09 0.01
-4.8: 0.71 0.37 0.00 0.00 0.11 0.01
-4.6: 0.49 0.26 0.00 0.00 0.07 0.01
-4.4: 0.40 0.22 0.00 0.00 0.05 0.01
-4.2: 0.42 0.23 0.00 0.00 0.05 0.01
-4.0: 0.37 0.19 0.00 0.00 0.03 0.02
-3.8: 0.28 0.14 0.00 0.00 0.02 0.03
-3.6: 0.34 0.17 0.00 0.00 0.02 0.04
-3.4: 0.40 0.22 0.00 0.00 0.03 0.04
-3.2: 0.43 0.24 0.00 0.00 0.02 0.04
-3.0: 0.45 0.25 0.00 0.00 0.01 0.05
-2.8: 0.55 0.30 0.00 0.00 0.01 0.07
-2.6: 0.65 0.36 0.00 0.00 0.01 0.08
-2.4: 0.94 0.58 0.00 0.00 0.01 0.08
-2.2: 1.09 0.69 0.00 0.00 0.01 0.08
-2.0: 1.23 0.80 0.00 0.00 0.01 0.06
-1.8: 1.38 0.89 0.01 0.00 0.01 0.12
-1.6: 1.55 1.04 0.01 0.00 0.01 0.12
-1.4: 1.51 1.07 0.01 0.00 0.01 0.06
-1.2: 0.75 0.47 0.00 0.00 0.00 0.10
-1.0: 0.30 0.13 0.00 0.00 0.00 0.12
-0.8: 0.20 0.08 0.00 0.00 0.00 0.08
-0.6: 0.21 0.08 0.00 0.00 0.00 0.07
-0.4: 0.07 0.03 0.00 0.00 0.00 0.01
-0.2: 0.12 0.04 0.00 0.00 0.00 0.02
0.0: 0.14 0.04 0.00 0.00 0.00 0.03
0.2: 0.01 0.00 0.00 0.00 0.00 0.00
2.4: 0.01 0.00 0.00 0.00 0.00 0.00
2.6: 0.02 0.01 0.00 0.00 0.00 0.00
2.8: 0.09 0.03 0.00 0.02 0.00 0.00
3.0: 0.11 0.03 0.00 0.02 0.00 0.01
3.2: 0.06 0.02 0.00 0.01 0.00 0.00
3.4: 0.07 0.02 0.00 0.01 0.00 0.00
3.6: 0.14 0.04 0.00 0.02 0.00 0.01
3.8: 0.17 0.05 0.00 0.04 0.00 0.00
4.0: 0.20 0.06 0.00 0.04 0.00 0.00
4.2: 0.16 0.04 0.00 0.03 0.00 0.00
4.4: 0.20 0.06 0.00 0.04 0.00 0.00
4.6: 0.12 0.04 0.00 0.03 0.00 0.00
4.8: 0.24 0.08 0.00 0.06 0.00 0.01
5.0: 0.34 0.12 0.00 0.08 0.00 0.01
5.2: 0.49 0.18 0.01 0.12 0.00 0.01
5.4: 0.24 0.09 0.00 0.06 0.00 0.01
5.6: 0.11 0.02 0.00 0.01 0.00 0.00
5.8: 0.06 0.01 0.00 0.00 0.00 0.00
6.0: 0.04 0.01 0.00 0.00 0.00 0.00
6.2: 0.12 0.02 0.00 0.00 0.01 0.00
6.4: 0.12 0.01 0.00 0.00 0.01 0.00
6.6: 0.27 0.03 0.02 0.01 0.03 0.00
6.8: 0.32 0.03 0.02 0.01 0.03 0.00
7.0: 0.20 0.02 0.01 0.00 0.02 0.00
7.2: 0.20 0.02 0.01 0.00 0.03 0.00
7.4: 0.36 0.04 0.03 0.00 0.08 0.00
7.6: 0.49 0.06 0.04 0.00 0.10 0.00
7.8: 0.55 0.07 0.05 0.00 0.10 0.00
8.0: 0.60 0.07 0.09 0.00 0.09 0.00
8.2: 0.53 0.06 0.10 0.00 0.07 0.00
8.4: 0.49 0.05 0.11 0.00 0.06 0.00
8.6: 0.47 0.05 0.11 0.00 0.05 0.00
8.8: 0.45 0.05 0.10 0.00 0.05 0.00
9.0: 0.49 0.06 0.11 0.00 0.06 0.00
9.2: 0.50 0.07 0.12 0.00 0.07 0.00
9.4: 0.58 0.08 0.14 0.00 0.09 0.00
9.6: 0.60 0.08 0.14 0.00 0.10 0.00
9.8: 0.51 0.08 0.11 0.00 0.09 0.00
10.0: 0.63 0.10 0.14 0.00 0.12 0.00
10.2: 0.71 0.11 0.16 0.00 0.13 0.00
10.4: 0.68 0.11 0.15 0.00 0.13 0.00
10.6: 0.69 0.10 0.17 0.00 0.13 0.00
10.8: 0.63 0.09 0.17 0.00 0.11 0.00
11.0: 0.68 0.10 0.20 0.00 0.10 0.00
11.2: 0.55 0.09 0.16 0.00 0.08 0.00
11.4: 0.44 0.06 0.13 0.00 0.06 0.00
11.6: 0.45 0.06 0.13 0.00 0.05 0.00
11.8: 0.46 0.05 0.14 0.00 0.05 0.00
12.0: 0.58 0.06 0.20 0.00 0.06 0.00
12.2: 0.64 0.06 0.23 0.00 0.05 0.00
12.4: 0.59 0.05 0.23 0.00 0.04 0.00
12.6: 0.46 0.04 0.15 0.00 0.03 0.00
12.8: 0.51 0.04 0.13 0.00 0.03 0.00
13.0: 0.45 0.04 0.10 0.00 0.03 0.00
13.2: 0.41 0.04 0.08 0.00 0.02 0.00
13.4: 0.41 0.04 0.07 0.00 0.02 0.00

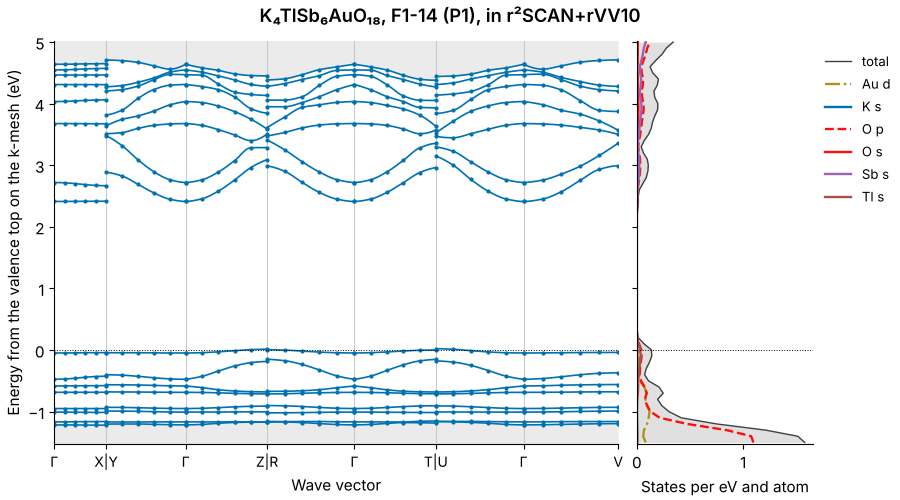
Bands and density of states of F1-14, in its cell of 60 atoms. The gap is 2.41 eV on the k-mesh, which misses an edge, and 2.39 eV along this path. On the mesh the valence top has most weight on O p, and the conduction bottom on O p. Dots are calculated levels and lines join them in order of energy; only 16 bands round the valence top were kept, and any others lie in the grey areas.

F1-2, an ordered state, has 60 atoms in the cell that was calculated.
Its relaxation, from the learned potential's structure, with the volume in Å³/atom, the pressure in GPa, the largest force in eV/Å and the energy in meV/atom above the last step's:
15.290 +2.47 0.381 +2.49
15.474 +0.16 0.026 +0.02
15.494 +0.05 0.027 0.00
Relaxed:
P1; a 9.283, b 9.316, c 12.787, α 95.8, β 98.2, γ 119.9
K 0.380 0.059 0.537
K 0.018 0.699 0.464
K 0.385 0.647 0.993
K 0.684 0.030 0.465
K 0.462 0.041 0.989
K 0.039 0.387 0.536
K 0.347 0.365 0.459
K 0.707 0.716 0.539
Tl 0.848 0.837 0.966
Tl 0.198 0.234 0.039
Sb 0.786 0.458 0.745
Sb 0.944 0.966 0.259
Sb 0.116 0.791 0.746
Sb 0.612 0.637 0.256
Sb 0.445 0.787 0.736
Sb 0.611 0.296 0.260
Sb 0.782 0.117 0.749
Sb 0.274 0.963 0.252
Sb 0.114 0.120 0.743
Sb 0.280 0.638 0.260
Sb 0.442 0.453 0.745
Sb 0.938 0.293 0.253
Au 0.963 0.419 0.002
Au 0.647 0.451 0.004
O 0.991 0.143 0.168
O 0.038 0.861 0.167
O 0.705 0.811 0.168
O 0.013 0.890 0.651
O 0.278 0.825 0.647
O 0.951 0.559 0.653
O 0.179 0.063 0.349
O 0.909 0.129 0.350
O 0.843 0.794 0.351
O 0.279 0.743 0.831
O 0.224 0.023 0.834
O 0.941 0.688 0.835
O 0.658 0.477 0.165
O 0.703 0.193 0.167
O 0.376 0.144 0.166
O 0.686 0.227 0.660
O 0.949 0.163 0.654
O 0.617 0.893 0.648
O 0.845 0.396 0.349
O 0.577 0.463 0.345
O 0.507 0.125 0.349
O 0.940 0.065 0.833
O 0.895 0.357 0.839
O 0.605 0.015 0.832
O 0.325 0.808 0.167
O 0.372 0.526 0.170
O 0.038 0.476 0.165
O 0.348 0.556 0.646
O 0.613 0.487 0.656
O 0.284 0.225 0.651
O 0.511 0.728 0.352
O 0.240 0.796 0.349
O 0.170 0.461 0.345
O 0.612 0.412 0.840
O 0.551 0.687 0.830
O 0.270 0.355 0.833
K has 5 or 6 O at 2.55–3.01 Å; Tl has 5 O at 2.57–3.05 Å; Sb has 6 O at 1.97–2.08 Å; Au has 2 O at 2.02–2.04 Å.
By those neighbours, the K polyhedra share corners and edges with one another and form isolated groups and sheets; the Tl polyhedra share corners with one another and form isolated groups; the Sb polyhedra share edges with one another and form sheets; no two Au share an anion. All the bonds between cations and anions together form a three-dimensional network.

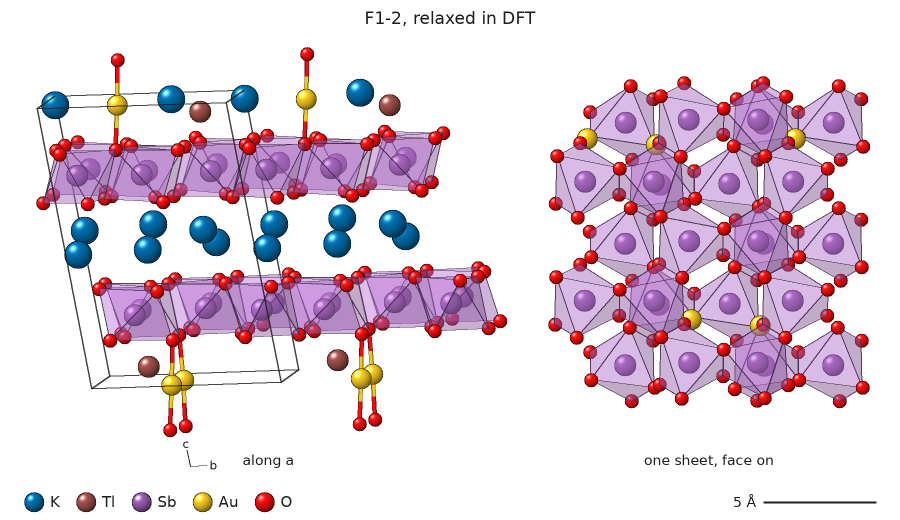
F1-2, relaxed in DFT, seen along a (left) and as one sheet, face on (right), with its conventional cell outlined. Polyhedra are drawn round Sb, and the bonds of K and Tl are left out.

Volume 15.49 Å³/atom. Energy +0.1 meV/atom above DFT's lowest, where the learned potential had +0.1 above its own lowest of these.
On the final k-mesh, 3×3×2, the largest force is 0.032 eV/Å.
The gap is 2.31 eV, and the smallest direct one 2.47 eV.
The valence top lies at k = (0.333, 0.333, 0.500) in the calculated cell's axes, and is 32% Tl s, 29% O p, 28% Au d and 5% Au s. Its inverse masses along x, y and z are 0.50, 0.33 and 0.03 per electron mass.
The conduction bottom lies at k = (0.000, 0.000, 0.000) in the calculated cell's axes, and is 31% O p, 26% Sb s, 16% O s, 9% K s and 6% Au d. Its inverse masses along x, y and z are 1.63, 1.84 and 0.22 per electron mass.
The relaxation and the bands in r²SCAN+rVV10 took 10703 s on 16 CPU cores (AMD EPYC).
In our DFT code, on that code's own k-mesh, r²SCAN without rVV10 gives a gap of 2.28 eV and the hybrid with 28.8% exact exchange 4.18 eV. That share is 1/ε∞, with ε∞ = 3.48 from r²SCAN's linear response for F1-1, since this one's own ε∞ wasn't calculated. Adding the shift gives 4.22 eV.
The density of states per eV and atom, smeared by 0.1 eV, against the energy in eV from the valence top. An orbital's share counts only what lies in the atoms' spheres. Energies with no states are left out. Columns: total, O p, K d, Sb s, Sb p, Au d.
-8.0: 0.16 0.05 0.00 0.04 0.00 0.01
-7.8: 0.13 0.04 0.00 0.04 0.00 0.00
-7.6: 0.18 0.06 0.00 0.05 0.00 0.00
-7.4: 0.16 0.05 0.00 0.04 0.00 0.00
-7.2: 0.14 0.05 0.00 0.04 0.00 0.00
-7.0: 0.10 0.03 0.00 0.02 0.00 0.00
-6.8: 0.04 0.02 0.00 0.01 0.00 0.00
-6.6: 0.13 0.06 0.00 0.00 0.01 0.01
-6.4: 0.23 0.11 0.00 0.00 0.04 0.01
-6.2: 0.34 0.17 0.00 0.00 0.06 0.01
-6.0: 0.35 0.17 0.00 0.00 0.07 0.01
-5.8: 0.22 0.11 0.00 0.00 0.04 0.00
-5.6: 0.28 0.14 0.00 0.00 0.04 0.00
-5.4: 0.46 0.23 0.00 0.00 0.07 0.01
-5.2: 0.64 0.32 0.00 0.00 0.10 0.01
-5.0: 0.69 0.36 0.00 0.00 0.10 0.01
-4.8: 0.58 0.31 0.00 0.00 0.09 0.00
-4.6: 0.47 0.26 0.00 0.00 0.07 0.01
-4.4: 0.38 0.21 0.00 0.00 0.05 0.01
-4.2: 0.39 0.21 0.00 0.00 0.05 0.01
-4.0: 0.29 0.15 0.00 0.00 0.02 0.02
-3.8: 0.29 0.15 0.00 0.00 0.02 0.03
-3.6: 0.41 0.22 0.00 0.00 0.03 0.04
-3.4: 0.40 0.22 0.00 0.00 0.02 0.03
-3.2: 0.44 0.24 0.00 0.00 0.02 0.04
-3.0: 0.44 0.25 0.00 0.00 0.01 0.04
-2.8: 0.59 0.33 0.00 0.00 0.01 0.06
-2.6: 0.76 0.45 0.00 0.00 0.01 0.07
-2.4: 1.06 0.66 0.00 0.00 0.01 0.09
-2.2: 1.15 0.74 0.00 0.00 0.01 0.08
-2.0: 1.29 0.86 0.01 0.00 0.01 0.07
-1.8: 1.49 0.96 0.01 0.00 0.01 0.14
-1.6: 1.61 1.09 0.01 0.00 0.01 0.12
-1.4: 1.18 0.83 0.00 0.00 0.00 0.06
-1.2: 0.45 0.23 0.00 0.00 0.00 0.12
-1.0: 0.24 0.10 0.00 0.00 0.00 0.11
-0.8: 0.25 0.10 0.00 0.00 0.00 0.09
-0.6: 0.15 0.06 0.00 0.00 0.00 0.04
-0.4: 0.12 0.04 0.00 0.00 0.00 0.02
-0.2: 0.10 0.03 0.00 0.00 0.00 0.02
0.0: 0.08 0.02 0.00 0.00 0.00 0.02
0.2: 0.01 0.00 0.00 0.00 0.00 0.00
2.2: 0.01 0.00 0.00 0.00 0.00 0.00
2.4: 0.01 0.00 0.00 0.00 0.00 0.00
2.6: 0.05 0.01 0.00 0.01 0.00 0.00
2.8: 0.10 0.03 0.00 0.02 0.00 0.00
3.0: 0.10 0.03 0.00 0.02 0.00 0.00
3.2: 0.05 0.01 0.00 0.01 0.00 0.00
3.4: 0.08 0.02 0.00 0.01 0.00 0.00
3.6: 0.16 0.05 0.00 0.03 0.00 0.00
3.8: 0.20 0.07 0.00 0.04 0.00 0.00
4.0: 0.18 0.05 0.00 0.04 0.00 0.00
4.2: 0.14 0.04 0.00 0.03 0.00 0.00
4.4: 0.17 0.05 0.00 0.03 0.00 0.00
4.6: 0.20 0.07 0.00 0.04 0.00 0.01
4.8: 0.30 0.11 0.00 0.07 0.00 0.01
5.0: 0.40 0.15 0.00 0.10 0.00 0.02
5.2: 0.33 0.13 0.00 0.09 0.00 0.01
5.4: 0.17 0.05 0.00 0.03 0.00 0.00
5.6: 0.14 0.03 0.00 0.01 0.00 0.00
5.8: 0.06 0.01 0.00 0.00 0.00 0.00
6.0: 0.04 0.01 0.00 0.00 0.00 0.00
6.2: 0.17 0.02 0.00 0.00 0.02 0.00
6.4: 0.19 0.02 0.01 0.00 0.02 0.00
6.6: 0.31 0.03 0.02 0.01 0.03 0.00
6.8: 0.28 0.03 0.02 0.01 0.03 0.00
7.0: 0.18 0.02 0.01 0.00 0.02 0.00
7.2: 0.28 0.03 0.02 0.00 0.05 0.00
7.4: 0.44 0.05 0.04 0.00 0.09 0.00
7.6: 0.51 0.06 0.05 0.00 0.10 0.00
7.8: 0.60 0.07 0.07 0.00 0.10 0.00
8.0: 0.60 0.07 0.10 0.00 0.08 0.00
8.2: 0.55 0.06 0.12 0.00 0.06 0.00
8.4: 0.48 0.05 0.11 0.00 0.05 0.00
8.6: 0.48 0.05 0.12 0.00 0.05 0.00
8.8: 0.40 0.05 0.10 0.00 0.05 0.00
9.0: 0.40 0.05 0.09 0.00 0.05 0.00
9.2: 0.45 0.06 0.11 0.00 0.07 0.00
9.4: 0.53 0.07 0.12 0.00 0.09 0.00
9.6: 0.53 0.08 0.12 0.00 0.09 0.00
9.8: 0.40 0.06 0.09 0.00 0.07 0.00

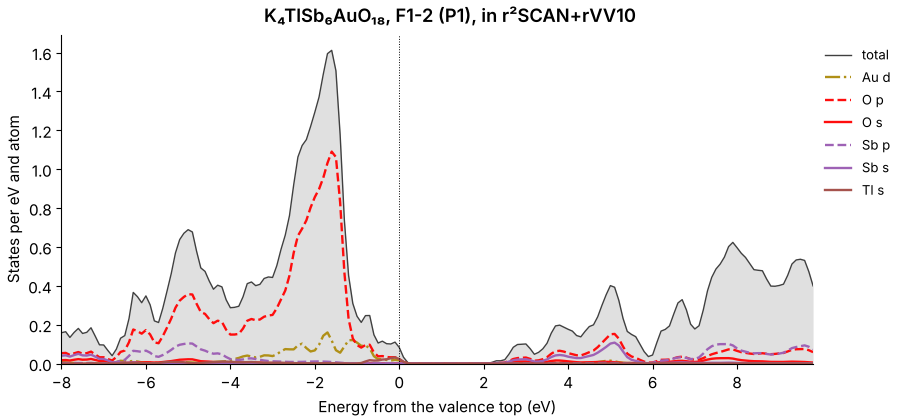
Density of states of F1-2, smeared by 0.1 eV. The gap on the k-mesh is 2.31 eV. The valence top has most weight on Tl s, and the conduction bottom on O p. No bands along a path were calculated for this cell of 60 atoms.

F1-3, an ordering of polymorph F1, has 60 atoms in the cell that was calculated.
Its relaxation, from the learned potential's structure, with the volume in Å³/atom, the pressure in GPa, the largest force in eV/Å and the energy in meV/atom above the last step's:
15.293 +2.46 0.376 +2.49
15.473 +0.16 0.026 +0.02
15.497 +0.05 0.014 0.00
Relaxed:
P1; a 9.283, b 9.316, c 12.717, α 83.1, β 77.2, γ 60.1
K 0.923 0.497 0.989
K 0.640 0.322 0.537
K 0.993 0.330 0.464
K 0.330 0.663 0.461
K 0.975 0.664 0.538
K 0.663 0.992 0.463
K 0.237 0.101 0.993
K 0.303 0.995 0.538
Tl 0.450 0.672 0.039
Tl 0.520 0.301 0.966
Sb 0.243 0.327 0.736
Sb 0.053 0.002 0.260
Sb 0.907 0.328 0.746
Sb 0.388 0.003 0.256
Sb 0.577 0.658 0.743
Sb 0.391 0.330 0.259
Sb 0.246 0.653 0.748
Sb 0.724 0.330 0.252
Sb 0.910 0.995 0.746
Sb 0.726 0.660 0.260
Sb 0.571 0.991 0.745
Sb 0.059 0.659 0.254
Au 0.042 0.869 0.003
Au 0.692 0.901 0.004
O 0.005 0.872 0.165
O 0.959 0.204 0.167
O 0.287 0.921 0.170
O 0.005 0.127 0.654
O 0.736 0.458 0.652
O 0.067 0.394 0.648
O 0.826 0.130 0.349
O 0.093 0.796 0.346
O 0.163 0.062 0.352
O 0.754 0.531 0.834
O 0.805 0.196 0.835
O 0.088 0.252 0.832
O 0.336 0.206 0.168
O 0.291 0.538 0.168
O 0.620 0.256 0.167
O 0.337 0.464 0.647
O 0.069 0.794 0.660
O 0.399 0.730 0.654
O 0.161 0.463 0.350
O 0.431 0.128 0.351
O 0.497 0.398 0.349
O 0.088 0.863 0.840
O 0.143 0.524 0.832
O 0.427 0.574 0.833
O 0.675 0.540 0.166
O 0.624 0.873 0.165
O 0.954 0.588 0.167
O 0.673 0.793 0.652
O 0.407 0.126 0.647
O 0.737 0.055 0.657
O 0.498 0.800 0.345
O 0.762 0.460 0.349
O 0.831 0.730 0.349
O 0.418 0.196 0.831
O 0.468 0.863 0.833
O 0.750 0.918 0.841
K has 5 or 6 O at 2.55–3.01 Å; Tl has 5 O at 2.57–3.05 Å; Sb has 6 O at 1.97–2.08 Å; Au has 2 O at 2.02–2.04 Å.
By those neighbours, the K polyhedra share corners and edges with one another and form isolated groups and sheets; the Tl polyhedra share corners with one another and form isolated groups; the Sb polyhedra share edges with one another and form sheets; no two Au share an anion. All the bonds between cations and anions together form a three-dimensional network.

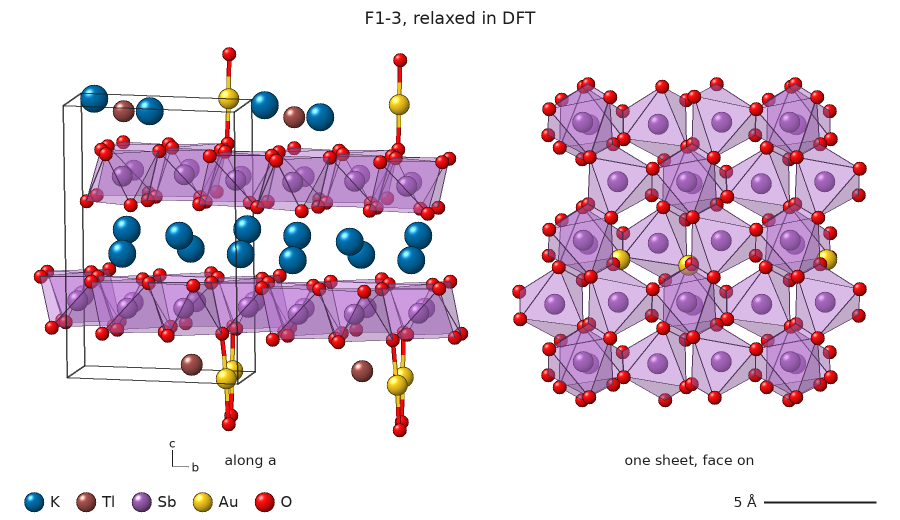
F1-3, relaxed in DFT, seen along a (left) and as one sheet, face on (right), with its conventional cell outlined. Polyhedra are drawn round Sb, and the bonds of K and Tl are left out.

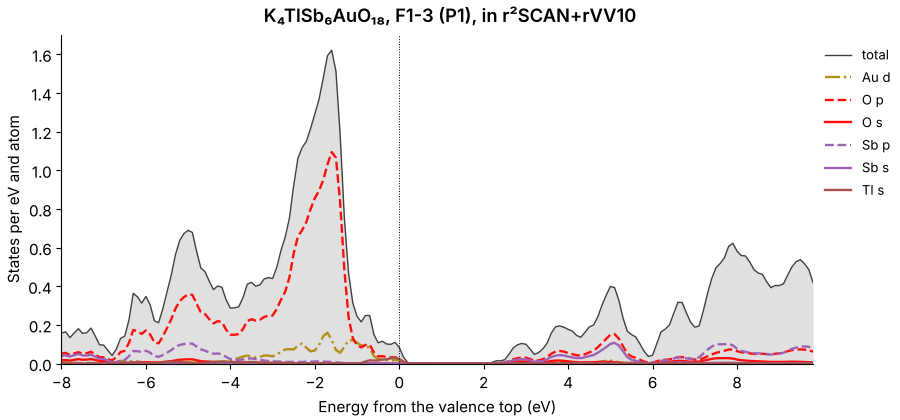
Density of states of F1-3, smeared by 0.1 eV. The gap on the k-mesh is 2.31 eV. The valence top has most weight on Tl s, and the conduction bottom on O p. No bands along a path were calculated for this cell of 60 atoms.

F1-37, an ordering of polymorph F1, has 60 atoms in the cell that was calculated.
Its relaxation, from the learned potential's structure, with the volume in Å³/atom, the pressure in GPa, the largest force in eV/Å and the energy in meV/atom above the last step's:
15.293 +2.72 0.683 +6.63
15.343 +2.09 0.516 +3.60
15.443 +0.98 0.227 +0.76
15.557 -0.11 0.066 +0.03
15.552 -0.01 0.118 +0.07
15.548 +0.04 0.027 0.00
Relaxed:
P1; a 9.282, b 9.314, c 12.768, α 83.1, β 76.9, γ 60.2
K 0.933 0.485 0.993
K 0.642 0.322 0.538
K 0.993 0.335 0.464
K 0.468 0.665 0.031
K 0.500 0.308 0.972
K 0.974 0.668 0.540
K 0.660 0.991 0.463
K 0.300 0.994 0.539
Tl 0.337 0.660 0.448
Tl 0.228 0.074 0.983
Sb 0.242 0.328 0.739
Sb 0.056 0.003 0.260
Sb 0.903 0.329 0.748
Sb 0.390 0.004 0.253
Sb 0.575 0.658 0.746
Sb 0.393 0.331 0.254
Sb 0.244 0.655 0.752
Sb 0.727 0.330 0.249
Sb 0.906 0.998 0.749
Sb 0.730 0.660 0.258
Sb 0.569 0.992 0.747
Sb 0.062 0.659 0.251
Au 0.037 0.876 0.004
Au 0.695 0.895 0.004
O 0.004 0.874 0.166
O 0.962 0.204 0.166
O 0.292 0.912 0.173
O 0.002 0.129 0.655
O 0.733 0.460 0.654
O 0.065 0.398 0.651
O 0.825 0.130 0.346
O 0.095 0.796 0.344
O 0.164 0.068 0.349
O 0.749 0.530 0.838
O 0.800 0.198 0.837
O 0.085 0.253 0.832
O 0.343 0.205 0.163
O 0.293 0.537 0.163
O 0.621 0.262 0.161
O 0.341 0.462 0.654
O 0.065 0.793 0.666
O 0.394 0.735 0.661
O 0.165 0.463 0.346
O 0.434 0.129 0.346
O 0.499 0.398 0.345
O 0.085 0.867 0.842
O 0.141 0.525 0.835
O 0.421 0.579 0.840
O 0.678 0.540 0.165
O 0.628 0.871 0.164
O 0.957 0.588 0.165
O 0.671 0.794 0.656
O 0.404 0.125 0.650
O 0.735 0.056 0.659
O 0.501 0.802 0.344
O 0.763 0.460 0.348
O 0.835 0.728 0.347
O 0.414 0.195 0.833
O 0.470 0.861 0.838
O 0.748 0.918 0.842
K has 5 or 6 O at 2.56–3.04 Å; Tl has 3 or 5 O at 2.48–2.85 Å; Sb has 6 O at 1.97–2.07 Å; Au has 2 O at 2.02–2.03 Å.
By those neighbours, the K polyhedra share edges with one another and form isolated groups and sheets; no two Tl share an anion; the Sb polyhedra share edges with one another and form sheets; no two Au share an anion. All the bonds between cations and anions together form a three-dimensional network.

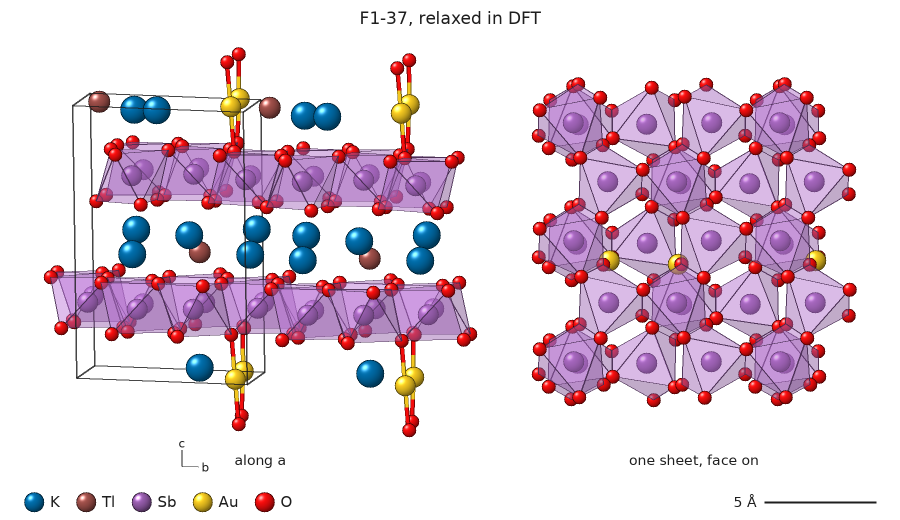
F1-37, relaxed in DFT, seen along a (left) and as one sheet, face on (right), with its conventional cell outlined. Polyhedra are drawn round Sb, and the bonds of K and Tl are left out.

Volume 15.55 Å³/atom. Energy +1.7 meV/atom above DFT's lowest, where the learned potential had +1.8 above its own lowest of these.
On the final k-mesh, 3×3×2, the largest force is 0.019 eV/Å.
The gap is 2.36 eV, and the smallest direct one 2.55 eV.
The valence top lies at k = (0.333, 0.000, 0.000) in the calculated cell's axes, and is 32% O p, 29% Au d, 27% Tl s and 6% Au s. Its inverse masses along x, y and z are 0.69, 0.05 and 0.21 per electron mass.
The conduction bottom lies at k = (0.000, 0.000, 0.000) in the calculated cell's axes, and is 33% O p, 27% Sb s, 15% O s, 7% K s and 6% Au d. Its inverse masses along x, y and z are 1.34, 1.45 and 0.06 per electron mass.
The relaxation and the bands in r²SCAN+rVV10 took 14068 s on 16 CPU cores (AMD EPYC).
In our DFT code, on that code's own k-mesh, r²SCAN without rVV10 gives a gap of 2.32 eV and the hybrid with 28.8% exact exchange 4.26 eV. That share is 1/ε∞, with ε∞ = 3.48 from r²SCAN's linear response for F1-1, since this one's own ε∞ wasn't calculated. Adding the shift gives 4.30 eV.
The density of states per eV and atom, smeared by 0.1 eV, against the energy in eV from the valence top. An orbital's share counts only what lies in the atoms' spheres. Energies with no states are left out. Columns: total, O p, K d, Au d, Sb s, Sb p.
-8.0: 0.19 0.06 0.00 0.01 0.05 0.00
-7.8: 0.14 0.05 0.00 0.00 0.04 0.00
-7.6: 0.17 0.06 0.00 0.00 0.05 0.00
-7.4: 0.19 0.06 0.00 0.00 0.05 0.00
-7.2: 0.10 0.03 0.00 0.00 0.03 0.00
-7.0: 0.07 0.02 0.00 0.00 0.02 0.00
-6.8: 0.04 0.02 0.00 0.00 0.00 0.00
-6.6: 0.13 0.06 0.00 0.01 0.01 0.01
-6.4: 0.26 0.13 0.00 0.01 0.00 0.05
-6.2: 0.39 0.19 0.00 0.01 0.01 0.07
-6.0: 0.35 0.17 0.00 0.01 0.00 0.06
-5.8: 0.21 0.10 0.00 0.00 0.00 0.03
-5.6: 0.33 0.16 0.00 0.00 0.00 0.05
-5.4: 0.54 0.27 0.00 0.01 0.00 0.08
-5.2: 0.63 0.32 0.00 0.01 0.00 0.09
-5.0: 0.73 0.38 0.00 0.01 0.00 0.11
-4.8: 0.52 0.28 0.00 0.01 0.00 0.08
-4.6: 0.44 0.24 0.00 0.01 0.00 0.06
-4.4: 0.42 0.23 0.00 0.01 0.00 0.05
-4.2: 0.35 0.19 0.00 0.01 0.00 0.04
-4.0: 0.33 0.17 0.00 0.03 0.00 0.02
-3.8: 0.32 0.17 0.00 0.03 0.00 0.02
-3.6: 0.42 0.24 0.00 0.03 0.00 0.03
-3.4: 0.38 0.22 0.00 0.03 0.00 0.02
-3.2: 0.35 0.19 0.00 0.03 0.00 0.01
-3.0: 0.52 0.29 0.00 0.05 0.00 0.01
-2.8: 0.61 0.34 0.00 0.07 0.00 0.01
-2.6: 0.82 0.49 0.00 0.08 0.00 0.01
-2.4: 1.07 0.66 0.00 0.10 0.00 0.01
-2.2: 1.17 0.75 0.00 0.08 0.00 0.01
-2.0: 1.41 0.90 0.01 0.12 0.00 0.01
-1.8: 1.56 1.02 0.01 0.14 0.00 0.01
-1.6: 1.68 1.18 0.01 0.08 0.00 0.01
-1.4: 0.82 0.56 0.00 0.06 0.00 0.00
-1.2: 0.36 0.16 0.00 0.12 0.00 0.00
-1.0: 0.22 0.09 0.00 0.09 0.00 0.00
-0.8: 0.29 0.10 0.00 0.11 0.00 0.00
-0.6: 0.13 0.06 0.00 0.02 0.00 0.00
-0.4: 0.07 0.03 0.00 0.00 0.00 0.00
-0.2: 0.06 0.02 0.00 0.01 0.00 0.00
0.0: 0.09 0.03 0.00 0.02 0.00 0.00
0.2: 0.01 0.00 0.00 0.00 0.00 0.00
2.4: 0.02 0.01 0.00 0.00 0.00 0.00
2.6: 0.07 0.02 0.00 0.00 0.01 0.00
2.8: 0.08 0.02 0.00 0.00 0.02 0.00
3.0: 0.11 0.03 0.00 0.00 0.03 0.00
3.2: 0.03 0.01 0.00 0.00 0.01 0.00
3.4: 0.12 0.04 0.00 0.00 0.03 0.00
3.6: 0.16 0.05 0.00 0.01 0.03 0.00
3.8: 0.18 0.06 0.00 0.00 0.04 0.00
4.0: 0.17 0.05 0.00 0.00 0.03 0.00
4.2: 0.13 0.04 0.00 0.00 0.03 0.00
4.4: 0.12 0.04 0.00 0.00 0.03 0.00
4.6: 0.27 0.10 0.00 0.01 0.07 0.00
4.8: 0.33 0.12 0.00 0.01 0.08 0.00
5.0: 0.39 0.15 0.01 0.01 0.10 0.00
5.2: 0.28 0.10 0.00 0.01 0.07 0.00
5.4: 0.22 0.04 0.01 0.00 0.02 0.01
5.6: 0.27 0.05 0.01 0.00 0.02 0.01
5.8: 0.13 0.02 0.01 0.00 0.01 0.01
6.0: 0.20 0.03 0.01 0.00 0.01 0.01
6.2: 0.07 0.01 0.00 0.00 0.00 0.01
6.4: 0.12 0.01 0.00 0.00 0.00 0.01
6.6: 0.21 0.02 0.01 0.00 0.00 0.02
6.8: 0.30 0.03 0.02 0.00 0.00 0.04
7.0: 0.26 0.03 0.02 0.00 0.00 0.04
7.2: 0.27 0.03 0.02 0.00 0.00 0.05
7.4: 0.41 0.04 0.04 0.00 0.00 0.08
7.6: 0.52 0.06 0.05 0.00 0.00 0.10
7.8: 0.54 0.07 0.06 0.00 0.00 0.09
8.0: 0.56 0.07 0.09 0.00 0.00 0.08
8.2: 0.49 0.06 0.09 0.00 0.00 0.07
8.4: 0.47 0.05 0.10 0.00 0.00 0.06
8.6: 0.40 0.05 0.09 0.00 0.00 0.05
8.8: 0.42 0.05 0.10 0.00 0.00 0.06
9.0: 0.51 0.07 0.12 0.00 0.00 0.07
9.2: 0.44 0.06 0.10 0.00 0.00 0.07
9.4: 0.46 0.06 0.11 0.00 0.00 0.08
9.6: 0.52 0.07 0.12 0.00 0.00 0.09

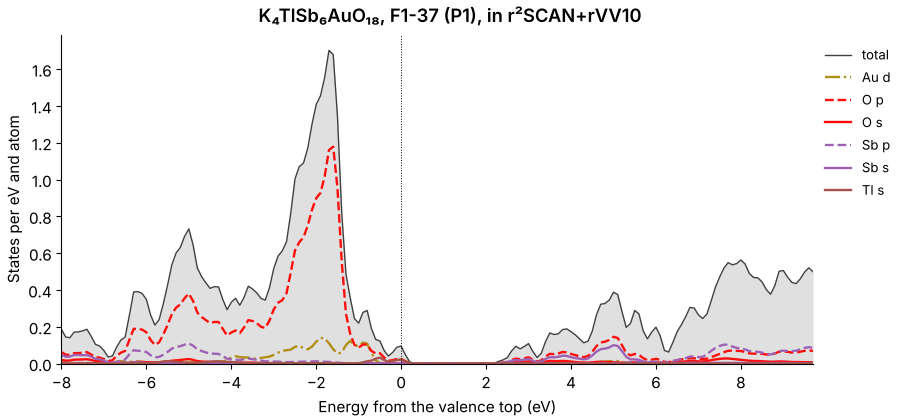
Density of states of F1-37, smeared by 0.1 eV. The gap on the k-mesh is 2.36 eV. The valence top has most weight on O p, and the conduction bottom on O p. No bands along a path were calculated for this cell of 60 atoms.

F1-73, an ordering of polymorph F1, has 60 atoms in the cell that was calculated.
Relaxed:
P1; a 9.291, b 9.318, c 12.754, α 83.1, β 77.1, γ 60.1
K 0.927 0.491 0.992
K 0.642 0.323 0.536
K 0.995 0.331 0.462
K 0.458 0.671 0.033
K 0.331 0.662 0.458
K 0.663 0.994 0.459
K 0.235 0.103 0.995
K 0.304 0.993 0.537
Tl 0.517 0.297 0.971
Tl 0.969 0.665 0.549
Sb 0.243 0.327 0.739
Sb 0.056 0.002 0.257
Sb 0.905 0.328 0.750
Sb 0.388 0.002 0.253
Sb 0.575 0.658 0.747
Sb 0.392 0.331 0.255
Sb 0.245 0.653 0.752
Sb 0.725 0.330 0.250
Sb 0.908 0.997 0.747
Sb 0.728 0.660 0.257
Sb 0.569 0.992 0.748
Sb 0.061 0.659 0.251
Au 0.036 0.873 0.002
Au 0.693 0.900 0.004
O 0.003 0.874 0.163
O 0.960 0.204 0.164
O 0.289 0.921 0.167
O 0.004 0.129 0.655
O 0.734 0.458 0.656
O 0.065 0.396 0.651
O 0.828 0.130 0.346
O 0.099 0.795 0.340
O 0.164 0.063 0.350
O 0.750 0.530 0.839
O 0.803 0.196 0.837
O 0.087 0.253 0.834
O 0.340 0.204 0.164
O 0.293 0.537 0.164
O 0.622 0.256 0.164
O 0.340 0.462 0.652
O 0.069 0.794 0.662
O 0.398 0.730 0.658
O 0.162 0.461 0.345
O 0.431 0.128 0.347
O 0.499 0.396 0.347
O 0.086 0.865 0.840
O 0.140 0.525 0.834
O 0.422 0.579 0.840
O 0.676 0.539 0.164
O 0.626 0.872 0.163
O 0.956 0.587 0.164
O 0.671 0.793 0.656
O 0.404 0.125 0.651
O 0.734 0.056 0.659
O 0.498 0.799 0.343
O 0.763 0.460 0.348
O 0.831 0.733 0.344
O 0.416 0.196 0.834
O 0.469 0.862 0.838
O 0.750 0.917 0.841
K has 5 or 6 O at 2.55–3.07 Å; Tl has 3 or 5 O at 2.51–2.94 Å (uncounted ones from 3.02); Sb has 6 O at 1.97–2.07 Å; Au has 2 O at 2.01–2.04 Å.
By those neighbours, the K polyhedra share corners and edges with one another and form chains and sheets; no two Tl share an anion; the Sb polyhedra share edges with one another and form sheets; no two Au share an anion. All the bonds between cations and anions together form a three-dimensional network.
Volume 15.55 Å³/atom. Energy +2.9 meV/atom above DFT's lowest, where the learned potential had +2.9 above its own lowest of these.
On the final k-mesh, 3×3×2, the largest force is 0.022 eV/Å.
The gap is 2.62 eV, and the smallest direct one 2.69 eV.
The valence top lies at k = (-0.333, 0.333, 0.000) in the calculated cell's axes, and is 41% O p, 26% Tl s, 21% Au d and 5% Au s. Its inverse masses along x, y and z are 0.19, 0.15 and 0.14 per electron mass.
The conduction bottom lies at k = (0.000, 0.000, 0.500) in the calculated cell's axes, and is 35% O p, 28% Sb s, 15% O s, 6% Au d and 4% Tl s. Its inverse masses along x, y and z are 1.50, 1.48 and 0.07 per electron mass.
The relaxation and the bands in r²SCAN+rVV10 took 11868 s on 16 CPU cores (AMD EPYC).
In our DFT code, on that code's own k-mesh, r²SCAN without rVV10 gives a gap of 2.63 eV and the hybrid with 28.8% exact exchange 4.63 eV. That share is 1/ε∞, with ε∞ = 3.48 from r²SCAN's linear response for F1-1, since this one's own ε∞ wasn't calculated. Adding the shift gives 4.62 eV.

F1-SQS, a special quasirandom structure of polymorph F1, has 60 atoms in the cell that was calculated.
Relaxed:
P1; a 9.306, b 9.306, c 12.813, α 80.0, β 82.2, γ 60.1
K 0.530 0.646 0.037
K 0.134 0.267 0.482
K 0.866 0.979 0.038
K 0.664 0.379 0.520
K 0.874 0.664 0.960
K 0.195 0.313 0.036
K 0.201 0.996 0.962
K 0.481 0.867 0.501
Tl 0.538 0.326 0.951
Tl 0.821 0.929 0.427
Sb 0.508 0.276 0.246
Sb 0.887 0.036 0.752
Sb 0.841 0.278 0.240
Sb 0.556 0.034 0.754
Sb 0.841 0.607 0.244
Sb 0.226 0.364 0.747
Sb 0.176 0.602 0.243
Sb 0.884 0.367 0.759
Sb 0.179 0.941 0.248
Sb 0.554 0.701 0.761
Sb 0.511 0.939 0.237
Sb 0.218 0.708 0.757
Au 0.924 0.693 0.579
Au 0.261 0.623 0.498
O 0.075 0.886 0.849
O 0.813 0.213 0.849
O 0.747 0.950 0.845
O 0.963 0.055 0.333
O 0.907 0.387 0.332
O 0.635 0.324 0.335
O 0.962 0.189 0.665
O 0.027 0.849 0.667
O 0.690 0.128 0.665
O 0.784 0.493 0.150
O 0.054 0.156 0.155
O 0.720 0.218 0.155
O 0.413 0.223 0.841
O 0.147 0.548 0.837
O 0.084 0.283 0.842
O 0.293 0.382 0.332
O 0.239 0.715 0.340
O 0.960 0.674 0.328
O 0.304 0.523 0.657
O 0.360 0.177 0.662
O 0.027 0.450 0.661
O 0.119 0.825 0.160
O 0.389 0.495 0.157
O 0.051 0.555 0.152
O 0.748 0.551 0.850
O 0.479 0.885 0.850
O 0.412 0.614 0.850
O 0.628 0.721 0.329
O 0.582 0.047 0.331
O 0.301 0.000 0.332
O 0.637 0.844 0.669
O 0.688 0.515 0.672
O 0.356 0.799 0.674
O 0.445 0.162 0.156
O 0.721 0.824 0.148
O 0.382 0.889 0.152
K has 5 or 6 O at 2.50–3.11 Å; Tl has 3 O at 2.27–2.55 Å; Sb has 6 O at 1.97–2.09 Å; Au has 1 or 2 O at 2.06–2.10 Å; Tl–Au contacts of 2.54 Å.
By those neighbours, the K polyhedra share corners and edges with one another and form isolated groups and sheets; no two Tl share an anion; the Sb polyhedra share edges with one another and form sheets; no two Au share an anion. All the bonds between cations and anions together form a three-dimensional network.
Volume 15.76 Å³/atom. Energy +20.4 meV/atom above DFT's lowest, where the learned potential had +19.4 above its own lowest of these.
On the final k-mesh, 3×3×2, the largest force is 0.024 eV/Å.
The gap is 1.88 eV, and the smallest direct one 1.91 eV.
The valence top lies at k = (0.333, 0.333, 0.500) in the calculated cell's axes, and is 54% Au d, 27% O p, 7% Tl s and 5% Au s. Its inverse masses along x, y and z are 0.10, 0.10 and 0.03 per electron mass.
The conduction bottom lies at k = (0.000, 0.000, 0.500) in the calculated cell's axes, and is 31% O p, 25% Sb s, 15% O s, 7% Tl s and 5% Au s. Its inverse masses along x, y and z are 1.79, 1.72 and 0.15 per electron mass.
The relaxation and the bands in r²SCAN+rVV10 took 12996 s on 16 CPU cores (AMD EPYC).
In our DFT code, on that code's own k-mesh, r²SCAN without rVV10 gives a gap of 1.88 eV and the hybrid with 28.8% exact exchange 3.93 eV. That share is 1/ε∞, with ε∞ = 3.48 from r²SCAN's linear response for F1-1. Adding the shift gives 3.93 eV.

S15, an ordered state, has 60 atoms in the cell that was calculated.
Its relaxation, from the learned potential's structure, with the volume in Å³/atom, the pressure in GPa, the largest force in eV/Å and the energy in meV/atom above the last step's:
15.287 +2.41 0.377 +2.49
15.459 +0.21 0.025 +0.03
15.493 -0.02 0.018 0.00
Relaxed:
P1; a 9.306, b 9.310, c 12.568, α 80.7, β 81.9, γ 60.1
K 0.844 0.346 0.211
K 0.219 0.430 0.659
K 0.541 0.417 0.736
K 0.883 0.752 0.731
K 0.888 0.098 0.661
K 0.221 0.075 0.734
K 0.627 0.817 0.221
K 0.563 0.754 0.656
Tl 0.527 0.259 0.177
Tl 0.181 0.998 0.164
Sb 0.580 0.458 0.455
Sb 0.913 0.457 0.457
Sb 0.861 0.382 0.936
Sb 0.192 0.377 0.945
Sb 0.190 0.720 0.942
Sb 0.534 0.713 0.944
Sb 0.529 0.049 0.937
Sb 0.858 0.049 0.946
Sb 0.911 0.802 0.446
Sb 0.240 0.800 0.455
Sb 0.246 0.129 0.451
Sb 0.577 0.127 0.459
Au 0.060 0.585 0.199
Au 0.375 0.616 0.202
O 0.776 0.241 0.032
O 0.726 0.569 0.031
O 0.667 0.531 0.847
O 0.999 0.602 0.359
O 0.053 0.289 0.030
O 0.718 0.550 0.366
O 0.107 0.572 0.037
O 0.058 0.907 0.032
O 0.000 0.864 0.851
O 0.268 0.529 0.857
O 0.388 0.625 0.037
O 0.005 0.467 0.849
O 0.445 0.904 0.031
O 0.386 0.233 0.032
O 0.380 0.604 0.363
O 0.605 0.862 0.847
O 0.716 0.964 0.033
O 0.342 0.791 0.854
O 0.840 0.649 0.539
O 0.772 0.977 0.547
O 0.712 0.942 0.363
O 0.939 0.193 0.848
O 0.100 0.713 0.542
O 0.672 0.133 0.848
O 0.166 0.983 0.547
O 0.104 0.312 0.547
O 0.047 0.270 0.365
O 0.337 0.934 0.365
O 0.433 0.044 0.549
O 0.052 0.890 0.360
O 0.501 0.314 0.551
O 0.432 0.645 0.544
O 0.335 0.199 0.847
O 0.666 0.269 0.369
O 0.764 0.385 0.552
O 0.383 0.222 0.368
K has 5 or 6 O at 2.54–2.95 Å; Tl has 4 or 5 O at 2.49–2.93 Å; Sb has 6 O at 1.97–2.06 Å; Au has 2 O at 2.02–2.05 Å.
By those neighbours, the K polyhedra share corners and edges with one another and form isolated groups and sheets; no two Tl share an anion; the Sb polyhedra share edges with one another and form sheets; no two Au share an anion. All the bonds between cations and anions together form a three-dimensional network.

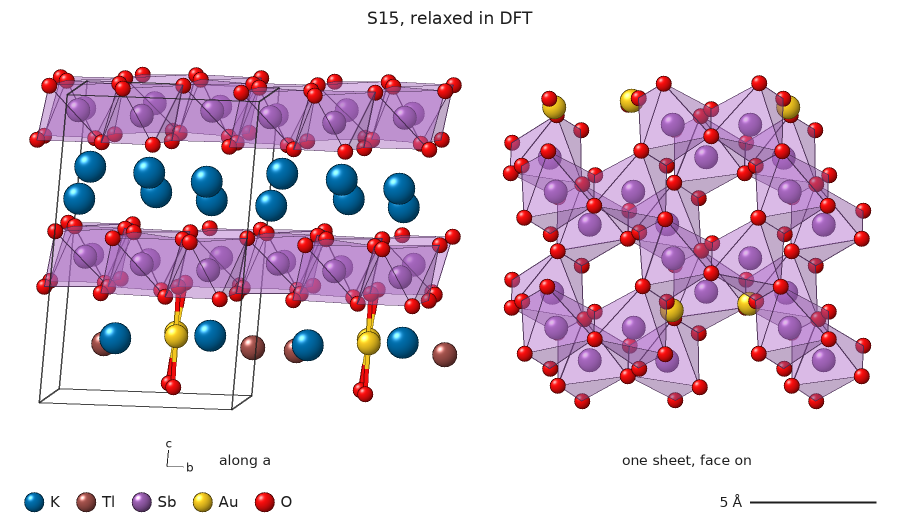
S15, relaxed in DFT, seen along a (left) and as one sheet, face on (right), with its conventional cell outlined. Polyhedra are drawn round Sb, and the bonds of K and Tl are left out.

Volume 15.49 Å³/atom. Energy +0.9 meV/atom above DFT's lowest, where the learned potential had +1.2 above its own lowest of these.
On the final k-mesh, 3×3×2, the largest force is 0.013 eV/Å.
The gap is 2.29 eV, and the smallest direct one 2.45 eV.
The valence top lies at k = (-0.333, 0.333, 0.500) in the calculated cell's axes, and is 38% O p, 34% Tl s and 17% Au d. Its inverse masses along x, y and z are 0.21, 0.23 and 0.08 per electron mass.
The conduction bottom lies at k = (0.000, 0.000, 0.500) in the calculated cell's axes, and is 33% Sb s, 31% O p, 18% O s and 9% K s. Its inverse masses along x, y and z are 2.40, 2.36 and 0.73 per electron mass.
The relaxation and the bands in r²SCAN+rVV10 took 7409 s on 16 CPU cores (AMD EPYC).
In our DFT code, on that code's own k-mesh, r²SCAN without rVV10 gives a gap of 2.30 eV and the hybrid with 28.8% exact exchange 4.19 eV. That share is 1/ε∞, with ε∞ = 3.48 from r²SCAN's linear response for F1-1, since this one's own ε∞ wasn't calculated. Adding the shift gives 4.17 eV.
The density of states per eV and atom, smeared by 0.1 eV, against the energy in eV from the valence top. An orbital's share counts only what lies in the atoms' spheres. Energies with no states are left out. Columns: total, O p, K d, Sb s, Sb p, Au d.
-8.0: 0.12 0.04 0.00 0.03 0.00 0.01
-7.8: 0.17 0.06 0.00 0.05 0.00 0.00
-7.6: 0.17 0.06 0.00 0.05 0.00 0.00
-7.4: 0.20 0.07 0.00 0.05 0.00 0.00
-7.2: 0.08 0.03 0.00 0.02 0.00 0.00
-7.0: 0.10 0.03 0.00 0.02 0.00 0.00
-6.8: 0.04 0.02 0.00 0.01 0.00 0.00
-6.6: 0.15 0.07 0.00 0.01 0.02 0.01
-6.4: 0.26 0.12 0.00 0.01 0.04 0.01
-6.2: 0.34 0.17 0.00 0.01 0.06 0.01
-6.0: 0.31 0.15 0.00 0.00 0.06 0.01
-5.8: 0.25 0.12 0.00 0.00 0.04 0.00
-5.6: 0.34 0.17 0.00 0.00 0.05 0.01
-5.4: 0.50 0.25 0.00 0.00 0.08 0.01
-5.2: 0.59 0.30 0.00 0.00 0.09 0.01
-5.0: 0.64 0.33 0.00 0.00 0.10 0.01
-4.8: 0.62 0.33 0.00 0.00 0.09 0.01
-4.6: 0.41 0.22 0.00 0.00 0.06 0.01
-4.4: 0.44 0.24 0.00 0.00 0.06 0.01
-4.2: 0.41 0.21 0.00 0.00 0.04 0.02
-4.0: 0.31 0.16 0.00 0.00 0.02 0.03
-3.8: 0.33 0.17 0.00 0.00 0.02 0.04
-3.6: 0.37 0.20 0.00 0.00 0.02 0.04
-3.4: 0.39 0.22 0.00 0.00 0.02 0.03
-3.2: 0.38 0.21 0.00 0.00 0.01 0.03
-3.0: 0.56 0.29 0.00 0.00 0.01 0.08
-2.8: 0.64 0.33 0.00 0.00 0.01 0.11
-2.6: 0.86 0.51 0.00 0.00 0.01 0.10
-2.4: 0.97 0.63 0.00 0.00 0.01 0.04
-2.2: 1.13 0.76 0.00 0.00 0.01 0.04
-2.0: 1.30 0.87 0.01 0.00 0.01 0.06
-1.8: 1.53 1.00 0.01 0.00 0.01 0.13
-1.6: 1.54 1.05 0.01 0.00 0.01 0.10
-1.4: 1.08 0.73 0.00 0.00 0.00 0.09
-1.2: 0.55 0.29 0.00 0.00 0.00 0.15
-1.0: 0.11 0.05 0.00 0.00 0.00 0.04
-0.8: 0.05 0.02 0.00 0.00 0.00 0.02
-0.6: 0.34 0.12 0.00 0.00 0.00 0.11
-0.4: 0.11 0.04 0.00 0.00 0.00 0.03
-0.2: 0.05 0.02 0.00 0.00 0.00 0.01
0.0: 0.11 0.04 0.00 0.00 0.00 0.02
0.2: 0.01 0.00 0.00 0.00 0.00 0.00
2.2: 0.01 0.00 0.00 0.00 0.00 0.00
2.4: 0.01 0.00 0.00 0.00 0.00 0.00
2.6: 0.06 0.02 0.00 0.01 0.00 0.00
2.8: 0.10 0.03 0.00 0.02 0.00 0.00
3.0: 0.09 0.03 0.00 0.02 0.00 0.00
3.2: 0.08 0.02 0.00 0.01 0.00 0.00
3.4: 0.08 0.02 0.00 0.01 0.00 0.00
3.6: 0.17 0.05 0.00 0.04 0.00 0.00
3.8: 0.20 0.06 0.00 0.04 0.00 0.00
4.0: 0.16 0.04 0.00 0.03 0.00 0.00
4.2: 0.18 0.05 0.00 0.04 0.00 0.00
4.4: 0.17 0.06 0.00 0.04 0.00 0.01
4.6: 0.25 0.09 0.00 0.06 0.00 0.01
4.8: 0.26 0.10 0.00 0.07 0.00 0.01
5.0: 0.36 0.14 0.00 0.10 0.00 0.01
5.2: 0.30 0.11 0.00 0.08 0.00 0.01
5.4: 0.22 0.07 0.00 0.04 0.00 0.01
5.6: 0.11 0.02 0.00 0.01 0.00 0.00
5.8: 0.04 0.01 0.00 0.00 0.00 0.00
6.0: 0.10 0.01 0.00 0.00 0.01 0.00
6.2: 0.12 0.01 0.00 0.00 0.01 0.00
6.4: 0.19 0.02 0.01 0.00 0.02 0.00
6.6: 0.32 0.04 0.02 0.01 0.03 0.00
6.8: 0.31 0.03 0.02 0.01 0.03 0.00
7.0: 0.21 0.02 0.01 0.00 0.03 0.00
7.2: 0.24 0.02 0.02 0.00 0.05 0.00
7.4: 0.44 0.05 0.04 0.00 0.09 0.00
7.6: 0.55 0.06 0.06 0.00 0.11 0.00
7.8: 0.60 0.07 0.09 0.00 0.10 0.00
8.0: 0.54 0.06 0.10 0.00 0.07 0.00
8.2: 0.45 0.05 0.09 0.00 0.05 0.00
8.4: 0.48 0.05 0.10 0.00 0.06 0.00
8.6: 0.50 0.06 0.12 0.00 0.06 0.00
8.8: 0.46 0.06 0.11 0.00 0.06 0.00
9.0: 0.43 0.06 0.10 0.00 0.06 0.00
9.2: 0.44 0.06 0.10 0.00 0.07 0.00
9.4: 0.47 0.06 0.11 0.00 0.08 0.00
9.6: 0.49 0.07 0.11 0.00 0.08 0.00
9.8: 0.43 0.06 0.09 0.00 0.08 0.00

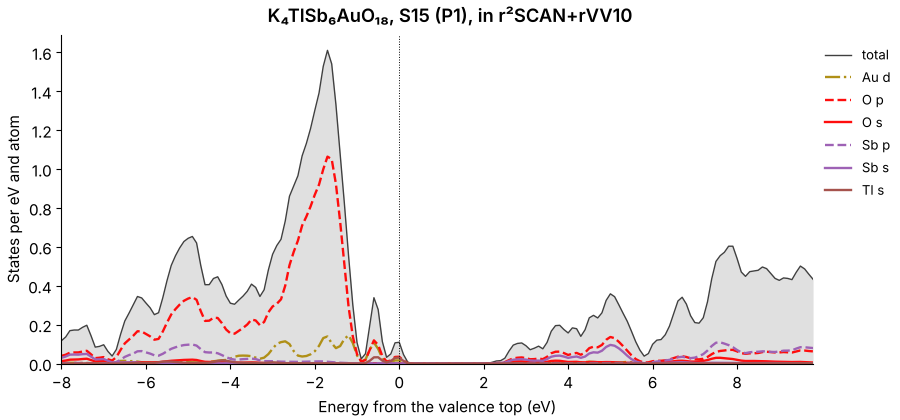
Density of states of S15, smeared by 0.1 eV. The gap on the k-mesh is 2.29 eV. The valence top has most weight on O p, and the conduction bottom on Sb s. No bands along a path were calculated for this cell of 60 atoms.

S1542, an ordered state, has 60 atoms in the cell that was calculated.
Relaxed:
P1; a 7.387, b 10.428, c 12.774, α 114.0, β 106.5, γ 90.2
K 0.659 0.172 0.834
K 0.157 0.167 0.834
K 0.679 0.662 0.354
K 0.173 0.179 0.342
K 0.345 0.331 0.698
K 0.842 0.866 0.692
K 0.003 0.498 0.497
K 0.490 0.498 0.497
Tl 0.407 0.791 0.160
Tl 0.011 0.951 0.064
Sb 0.663 0.166 0.328
Sb 0.835 0.330 0.162
Sb 0.329 0.334 0.160
Sb 0.829 0.334 0.662
Sb 0.328 0.834 0.662
Sb 0.497 0.001 0.496
Sb 0.997 0.002 0.497
Sb 0.494 0.002 0.995
Sb 0.999 0.502 0.996
Sb 0.161 0.668 0.829
Sb 0.657 0.666 0.829
Sb 0.165 0.666 0.328
Au 0.574 0.555 0.063
Au 0.801 0.813 0.182
O 0.841 0.275 0.293
O 0.876 0.058 0.363
O 0.455 0.277 0.292
O 0.485 0.055 0.361
O 0.745 0.319 0.495
O 0.578 0.014 0.161
O 0.583 0.405 0.158
O 0.320 0.144 0.032
O 0.005 0.192 0.626
O 0.748 0.932 0.499
O 0.616 0.191 0.626
O 0.717 0.139 0.033
O 0.505 0.942 0.626
O 0.542 0.727 0.698
O 0.116 0.941 0.626
O 0.148 0.730 0.699
O 0.411 0.987 0.829
O 0.245 0.681 0.495
O 0.248 0.073 0.499
O 0.986 0.810 0.366
O 0.667 0.856 0.957
O 0.409 0.598 0.829
O 0.283 0.857 0.962
O 0.379 0.810 0.365
O 0.167 0.612 0.959
O 0.215 0.398 0.033
O 0.776 0.604 0.960
O 0.827 0.392 0.033
O 0.086 0.660 0.162
O 0.913 0.349 0.829
O 0.913 0.742 0.838
O 0.650 0.477 0.699
O 0.341 0.524 0.291
O 0.083 0.262 0.163
O 0.953 0.522 0.291
O 0.041 0.478 0.699
K has 6 O at 2.55–2.75 Å; Tl has 5 or 6 O at 2.49–2.99 Å; Sb has 6 O at 1.96–2.02 Å; Au has 3 or 5 O at 2.33–2.74 Å.
By those neighbours, the K polyhedra share corners with one another and form sheets; the Tl polyhedra share corners with one another and form isolated groups; the Sb polyhedra share corners with one another and form a three-dimensional network; the Au polyhedra share corners with one another and form isolated groups. All the bonds between cations and anions together form a three-dimensional network.
Volume 14.23 Å³/atom. Energy +11.4 meV/atom above DFT's lowest, where the learned potential had +21.5 above its own lowest of these.
On the final k-mesh, 4×3×2, the largest force is 0.034 eV/Å.
The gap is 1.38 eV, and the smallest direct one 1.52 eV.
The valence top lies at k = (0.500, 0.000, 0.000) in the calculated cell's axes, and is 39% O p, 36% Au d and 19% Tl s. Its inverse masses along x, y and z are 0.57, 0.01 and 0.03 per electron mass.
The conduction bottom lies at k = (0.000, 0.000, 0.000) in the calculated cell's axes, and is 41% Sb s, 25% O p, 15% O s, 8% Tl s and 4% K s. Its inverse masses along x, y and z are 2.33, 2.24 and 2.02 per electron mass.
The relaxation and the bands in r²SCAN+rVV10 took 8443 s on 16 CPU cores (AMD EPYC).
In our DFT code, on that code's own k-mesh, r²SCAN without rVV10 gives a gap of 1.41 eV and the hybrid with 28.8% exact exchange 3.41 eV. That share is 1/ε∞, with ε∞ = 3.48 from r²SCAN's linear response for F1-1, since this one's own ε∞ wasn't calculated. Adding the shift gives 3.37 eV.

S23, an ordered state, has 60 atoms in the cell that was calculated.
Its relaxation, from the learned potential's structure, with the volume in Å³/atom, the pressure in GPa, the largest force in eV/Å and the energy in meV/atom above the last step's:
15.457 +2.43 0.370 +2.54
15.728 +1.27 0.367 +2.12
15.644 +0.10 0.038 +0.05
15.639 +0.05 0.021 0.00
Relaxed:
P1; a 9.268, b 9.316, c 12.666, α 90.8, β 97.0, γ 119.8
K 0.041 0.972 0.738
K 0.110 0.007 0.291
K 0.087 0.659 0.213
K 0.560 0.758 0.738
K 0.242 0.367 0.766
K 0.449 0.680 0.292
K 0.977 0.582 0.767
K 0.428 0.333 0.213
Tl 0.776 0.336 0.308
Tl 0.753 0.004 0.196
Sb 0.051 0.308 0.006
Sb 0.043 0.971 0.003
Sb 0.831 0.032 0.502
Sb 0.161 0.369 0.500
Sb 0.712 0.642 0.001
Sb 0.710 0.312 0.999
Sb 0.496 0.374 0.507
Sb 0.825 0.698 0.500
Sb 0.371 0.966 0.000
Sb 0.378 0.642 0.002
Sb 0.161 0.698 0.507
Sb 0.487 0.027 0.502
Au 0.773 0.170 0.752
Au 0.454 0.168 0.752
O 0.266 0.053 0.093
O 0.771 0.502 0.912
O 0.721 0.124 0.592
O 0.151 0.496 0.914
O 0.274 0.286 0.412
O 0.936 0.225 0.413
O 0.933 0.785 0.095
O 0.478 0.169 0.911
O 0.056 0.174 0.589
O 0.819 0.216 0.912
O 0.109 0.507 0.595
O 0.878 0.889 0.411
O 0.998 0.118 0.096
O 0.429 0.830 0.911
O 0.386 0.460 0.593
O 0.820 0.834 0.912
O 0.939 0.616 0.411
O 0.602 0.553 0.409
O 0.329 0.783 0.095
O 0.930 0.384 0.089
O 0.720 0.509 0.592
O 0.488 0.558 0.912
O 0.771 0.840 0.591
O 0.539 0.222 0.418
O 0.657 0.450 0.090
O 0.103 0.167 0.916
O 0.048 0.782 0.592
O 0.598 0.116 0.083
O 0.608 0.955 0.415
O 0.266 0.885 0.411
O 0.271 0.455 0.097
O 0.601 0.723 0.093
O 0.388 0.841 0.592
O 0.147 0.880 0.912
O 0.428 0.169 0.592
O 0.208 0.558 0.411
K has 6 O at 2.57–3.06 Å; Tl has 3 O at 2.47–2.52 Å; Sb has 6 O at 1.97–2.07 Å; Au has 2 O at 2.01 Å.
By those neighbours, the K polyhedra share edges with one another and form chains and sheets; no two Tl share an anion; the Sb polyhedra share edges with one another and form sheets; no two Au share an anion. All the bonds between cations and anions together form a three-dimensional network.

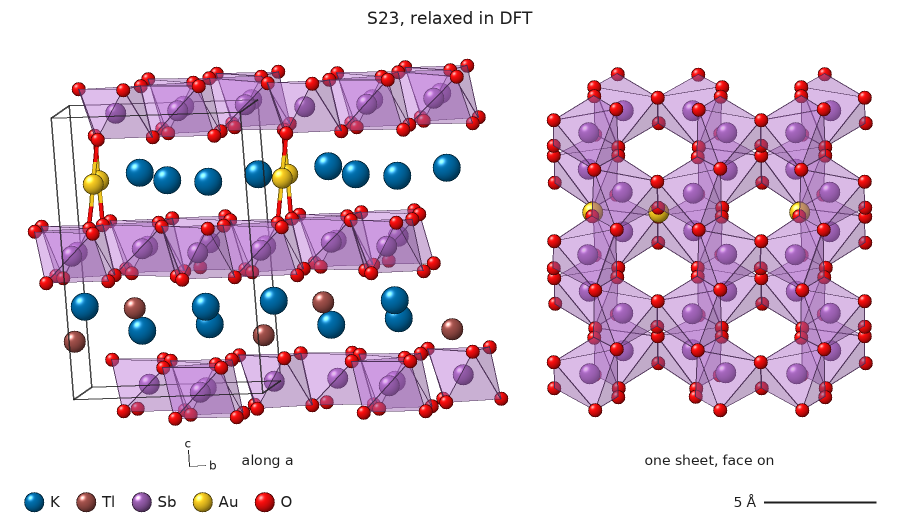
S23, relaxed in DFT, seen along a (left) and as one sheet, face on (right), with its conventional cell outlined. Polyhedra are drawn round Sb, and the bonds of K and Tl are left out.

Volume 15.64 Å³/atom. Energy +2.4 meV/atom above DFT's lowest, where the learned potential had +1.5 above its own lowest of these.
On the final k-mesh, 3×3×2, the largest force is 0.019 eV/Å.
The gap is 2.36 eV, and the smallest direct one 2.41 eV.
The valence top lies at k = (0.333, 0.000, 0.500) in the calculated cell's axes, and is 44% O p, 35% Tl s, 10% Au d and 4% Au s. Its inverse masses along x, y and z are 0.13, 0.12 and 0.19 per electron mass.
The conduction bottom lies at k = (0.000, 0.000, 0.500) in the calculated cell's axes, and is 31% O p, 29% Sb s, 18% O s, 8% Au d and 5% K s. Its inverse masses along x, y and z are 2.00, 1.83 and 1.11 per electron mass.
The relaxation and the bands in r²SCAN+rVV10 took 14886 s on 16 CPU cores (Intel(R) Xeon(R) Processor).
In our DFT code, on that code's own k-mesh, r²SCAN without rVV10 gives a gap of 2.37 eV and the hybrid with 28.8% exact exchange 4.26 eV. That share is 1/ε∞, with ε∞ = 3.48 from r²SCAN's linear response for F1-1, since this one's own ε∞ wasn't calculated. Adding the shift gives 4.25 eV.
The density of states per eV and atom, smeared by 0.1 eV, against the energy in eV from the valence top. An orbital's share counts only what lies in the atoms' spheres. Energies with no states are left out. Columns: total, O p, K d, Sb s, Sb p, Au d.
-8.0: 0.14 0.05 0.00 0.04 0.00 0.01
-7.8: 0.09 0.03 0.00 0.03 0.00 0.00
-7.6: 0.16 0.05 0.00 0.05 0.00 0.00
-7.4: 0.19 0.06 0.00 0.05 0.00 0.00
-7.2: 0.20 0.07 0.00 0.05 0.00 0.00
-7.0: 0.13 0.04 0.00 0.03 0.00 0.00
-6.8: 0.06 0.02 0.00 0.01 0.00 0.00
-6.6: 0.13 0.06 0.00 0.01 0.01 0.02
-6.4: 0.05 0.02 0.00 0.00 0.01 0.00
-6.2: 0.29 0.14 0.00 0.00 0.06 0.01
-6.0: 0.38 0.19 0.00 0.01 0.07 0.01
-5.8: 0.31 0.15 0.00 0.00 0.06 0.00
-5.6: 0.28 0.14 0.00 0.00 0.04 0.00
-5.4: 0.33 0.16 0.00 0.00 0.05 0.00
-5.2: 0.51 0.26 0.00 0.00 0.08 0.01
-5.0: 0.63 0.33 0.00 0.00 0.10 0.01
-4.8: 0.69 0.36 0.00 0.00 0.10 0.01
-4.6: 0.51 0.27 0.00 0.00 0.08 0.01
-4.4: 0.44 0.24 0.00 0.00 0.06 0.01
-4.2: 0.44 0.24 0.00 0.00 0.06 0.01
-4.0: 0.43 0.23 0.00 0.00 0.04 0.02
-3.8: 0.28 0.14 0.00 0.00 0.02 0.03
-3.6: 0.31 0.17 0.00 0.00 0.02 0.03
-3.4: 0.37 0.21 0.00 0.00 0.03 0.02
-3.2: 0.38 0.21 0.00 0.00 0.02 0.03
-3.0: 0.44 0.22 0.00 0.00 0.01 0.07
-2.8: 0.51 0.28 0.00 0.00 0.01 0.06
-2.6: 0.55 0.33 0.00 0.00 0.01 0.04
-2.4: 0.87 0.52 0.00 0.00 0.01 0.10
-2.2: 1.07 0.68 0.00 0.00 0.01 0.07
-2.0: 1.21 0.80 0.00 0.00 0.01 0.05
-1.8: 1.43 0.92 0.01 0.00 0.01 0.11
-1.6: 1.64 1.05 0.01 0.00 0.01 0.18
-1.4: 1.66 1.16 0.01 0.00 0.01 0.09
-1.2: 0.74 0.49 0.00 0.00 0.00 0.07
-1.0: 0.23 0.10 0.00 0.00 0.00 0.08
-0.8: 0.18 0.07 0.00 0.00 0.00 0.06
-0.6: 0.29 0.12 0.00 0.00 0.00 0.10
-0.4: 0.09 0.03 0.00 0.00 0.00 0.02
-0.2: 0.16 0.04 0.00 0.00 0.00 0.05
0.0: 0.13 0.05 0.00 0.00 0.00 0.01
0.2: 0.01 0.00 0.00 0.00 0.00 0.00
2.4: 0.01 0.00 0.00 0.00 0.00 0.00
2.6: 0.02 0.00 0.00 0.00 0.00 0.00
2.8: 0.09 0.03 0.00 0.02 0.00 0.00
3.0: 0.04 0.01 0.00 0.01 0.00 0.00
3.2: 0.11 0.03 0.00 0.03 0.00 0.00
3.4: 0.04 0.01 0.00 0.01 0.00 0.00
3.6: 0.11 0.04 0.00 0.03 0.00 0.00
3.8: 0.13 0.05 0.00 0.03 0.00 0.00
4.0: 0.17 0.06 0.00 0.04 0.00 0.00
4.2: 0.18 0.06 0.00 0.04 0.00 0.00
4.4: 0.09 0.03 0.00 0.02 0.00 0.00
4.6: 0.18 0.06 0.00 0.04 0.00 0.00
4.8: 0.30 0.10 0.01 0.07 0.00 0.01
5.0: 0.28 0.09 0.00 0.06 0.00 0.01
5.2: 0.42 0.14 0.01 0.09 0.01 0.02
5.4: 0.40 0.12 0.01 0.07 0.01 0.02
5.6: 0.20 0.05 0.01 0.03 0.00 0.00
5.8: 0.19 0.04 0.01 0.02 0.00 0.00
6.0: 0.18 0.03 0.01 0.01 0.01 0.00
6.2: 0.17 0.02 0.01 0.01 0.01 0.00
6.4: 0.17 0.02 0.01 0.00 0.01 0.00
6.6: 0.19 0.02 0.01 0.00 0.02 0.00
6.8: 0.21 0.02 0.01 0.00 0.02 0.00
7.0: 0.25 0.02 0.02 0.00 0.03 0.00
7.2: 0.28 0.03 0.03 0.00 0.04 0.00
7.4: 0.32 0.03 0.04 0.00 0.06 0.00
7.6: 0.41 0.04 0.04 0.00 0.08 0.00
7.8: 0.51 0.06 0.06 0.00 0.10 0.00
8.0: 0.56 0.07 0.08 0.00 0.09 0.00
8.2: 0.51 0.06 0.08 0.00 0.08 0.00
8.4: 0.45 0.06 0.08 0.00 0.07 0.00
8.6: 0.45 0.06 0.09 0.00 0.06 0.00
8.8: 0.40 0.05 0.08 0.00 0.06 0.00
9.0: 0.41 0.05 0.08 0.00 0.06 0.00
9.2: 0.41 0.05 0.08 0.00 0.06 0.00
9.4: 0.37 0.05 0.08 0.00 0.06 0.00
9.6: 0.44 0.06 0.10 0.00 0.08 0.00
9.8: 0.50 0.06 0.13 0.00 0.08 0.00
10.0: 0.45 0.06 0.12 0.00 0.07 0.00

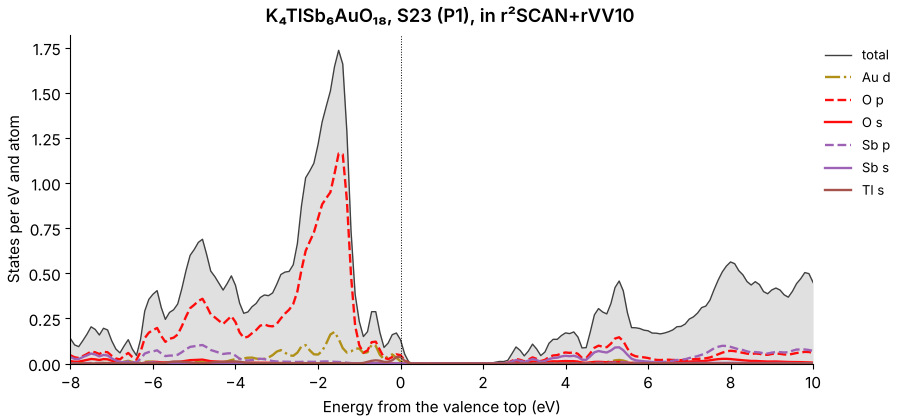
Density of states of S23, smeared by 0.1 eV. The gap on the k-mesh is 2.36 eV. The valence top has most weight on O p, and the conduction bottom on O p. No bands along a path were calculated for this cell of 60 atoms.

S24, an ordered state of polymorph S28, has 60 atoms in the cell that was calculated.
Its relaxation, from the learned potential's structure, with the volume in Å³/atom, the pressure in GPa, the largest force in eV/Å and the energy in meV/atom above the last step's:
15.265 +2.47 0.377 +2.45
15.447 +0.17 0.023 +0.02
15.469 +0.05 0.006 0.00
Relaxed:
P1; a 9.275, b 9.319, c 12.757, α 83.0, β 76.0, γ 60.2
K 0.365 0.225 0.710
K 0.456 0.366 0.251
K 0.673 0.225 0.790
K 0.687 0.562 0.713
K 0.000 0.558 0.787
K 0.024 0.889 0.715
K 0.178 0.218 0.251
K 0.333 0.891 0.788
Tl 0.301 0.814 0.250
Tl 0.816 0.580 0.251
Sb 0.932 0.228 0.994
Sb 0.268 0.224 0.991
Sb 0.761 0.229 0.503
Sb 0.765 0.885 0.506
Sb 0.266 0.554 0.995
Sb 0.599 0.554 0.997
Sb 0.095 0.555 0.501
Sb 0.091 0.225 0.515
Sb 0.595 0.889 0.991
Sb 0.936 0.884 0.000
Sb 0.421 0.890 0.505
Sb 0.427 0.555 0.508
Au 0.930 0.017 0.251
Au 0.640 0.963 0.250
O 0.499 0.089 0.898
O 0.367 0.624 0.089
O 0.587 0.354 0.416
O 0.986 0.016 0.087
O 0.935 0.756 0.597
O 0.668 0.089 0.592
O 0.231 0.424 0.899
O 0.563 0.753 0.901
O 0.875 0.017 0.414
O 0.701 0.350 0.086
O 0.584 0.970 0.414
O 0.925 0.156 0.602
O 0.164 0.157 0.899
O 0.694 0.968 0.087
O 0.916 0.686 0.415
O 0.315 0.348 0.083
O 0.265 0.087 0.602
O 0.994 0.428 0.601
O 0.829 0.825 0.906
O 0.828 0.425 0.900
O 0.201 0.347 0.418
O 0.030 0.681 0.087
O 0.920 0.304 0.420
O 0.260 0.490 0.598
O 0.497 0.489 0.903
O 0.033 0.302 0.082
O 0.244 0.022 0.421
O 0.641 0.689 0.085
O 0.596 0.422 0.601
O 0.328 0.756 0.600
O 0.897 0.085 0.910
O 0.164 0.758 0.905
O 0.529 0.688 0.416
O 0.363 0.019 0.081
O 0.259 0.625 0.413
O 0.594 0.827 0.594
K has 6 O at 2.55–2.98 Å; Tl has 6 O at 2.64–3.08 Å; Sb has 6 O at 1.97–2.08 Å; Au has 2 O at 2.02 Å.
By those neighbours, the K polyhedra share edges with one another and form isolated groups and sheets; the Tl polyhedra share edges with one another and form isolated groups; the Sb polyhedra share edges with one another and form sheets; no two Au share an anion. All the bonds between cations and anions together form a three-dimensional network.

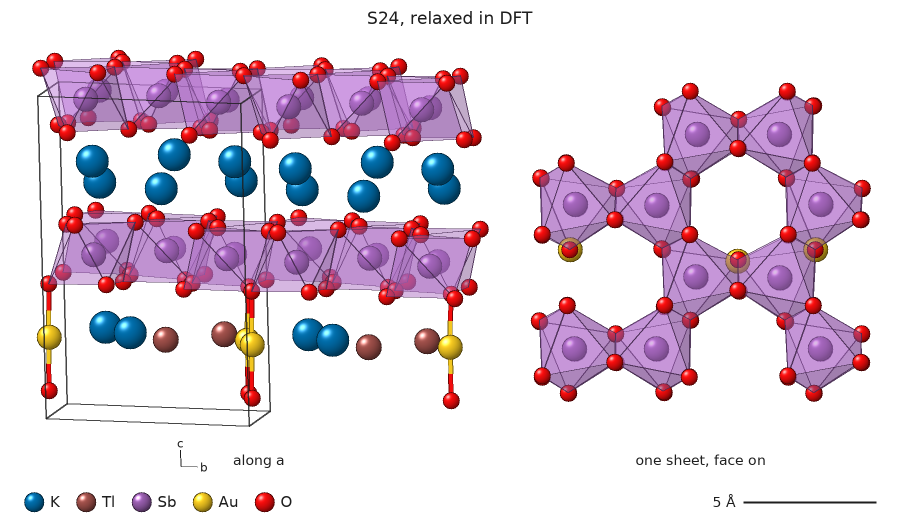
S24, relaxed in DFT, seen along a (left) and as one sheet, face on (right), with its conventional cell outlined. Polyhedra are drawn round Sb, and the bonds of K and Tl are left out.

Volume 15.47 Å³/atom. Energy +1.1 meV/atom above DFT's lowest, where the learned potential had +1.6 above its own lowest of these.
On the final k-mesh, 3×3×2, the largest force is 0.045 eV/Å.
The gap is 2.30 eV, and the smallest direct one 2.42 eV.
The valence top lies at k = (0.333, 0.333, 0.500) in the calculated cell's axes, and is 35% Au d, 29% O p, 24% Tl s and 6% Au s. Its inverse masses along x, y and z are 0.44, 0.07 and 0.01 per electron mass.
The conduction bottom lies at k = (0.000, 0.000, 0.500) in the calculated cell's axes, and is 33% Sb s, 31% O p, 19% O s and 9% K s. Its inverse masses along x, y and z are 2.46, 2.52 and 0.14 per electron mass.
The relaxation and the bands in r²SCAN+rVV10 took 19068 s on 16 CPU cores (AMD EPYC).
In our DFT code, on that code's own k-mesh, r²SCAN without rVV10 gives a gap of 2.27 eV and the hybrid with 28.8% exact exchange 4.21 eV. That share is 1/ε∞, with ε∞ = 3.48 from r²SCAN's linear response for F1-1, since this one's own ε∞ wasn't calculated. Adding the shift gives 4.24 eV.
The density of states per eV and atom, smeared by 0.1 eV, against the energy in eV from the valence top. An orbital's share counts only what lies in the atoms' spheres. Energies with no states are left out. Columns: total, O p, K d, Sb s, Sb p, Sb d, Au d.
-8.0: 0.10 0.03 0.00 0.03 0.00 0.00 0.01
-7.8: 0.15 0.05 0.00 0.04 0.00 0.00 0.00
-7.6: 0.19 0.06 0.00 0.05 0.00 0.00 0.00
-7.4: 0.18 0.06 0.00 0.04 0.00 0.00 0.00
-7.2: 0.12 0.04 0.00 0.03 0.00 0.00 0.00
-7.0: 0.10 0.03 0.00 0.02 0.00 0.00 0.00
-6.8: 0.14 0.06 0.00 0.01 0.01 0.00 0.02
-6.6: 0.06 0.03 0.00 0.00 0.01 0.00 0.01
-6.4: 0.19 0.09 0.00 0.00 0.04 0.00 0.01
-6.2: 0.35 0.17 0.00 0.01 0.06 0.00 0.01
-6.0: 0.38 0.19 0.00 0.00 0.07 0.00 0.01
-5.8: 0.22 0.11 0.00 0.00 0.04 0.00 0.01
-5.6: 0.25 0.13 0.00 0.00 0.04 0.00 0.01
-5.4: 0.45 0.22 0.00 0.00 0.07 0.01 0.01
-5.2: 0.68 0.34 0.00 0.00 0.10 0.01 0.01
-5.0: 0.71 0.37 0.00 0.00 0.11 0.01 0.01
-4.8: 0.57 0.30 0.00 0.00 0.09 0.01 0.01
-4.6: 0.43 0.23 0.00 0.00 0.06 0.01 0.01
-4.4: 0.38 0.21 0.00 0.00 0.05 0.01 0.01
-4.2: 0.42 0.22 0.00 0.00 0.05 0.01 0.02
-4.0: 0.45 0.21 0.00 0.00 0.03 0.01 0.06
-3.8: 0.35 0.17 0.00 0.00 0.02 0.01 0.04
-3.6: 0.36 0.20 0.00 0.00 0.03 0.01 0.03
-3.4: 0.33 0.18 0.00 0.00 0.02 0.01 0.03
-3.2: 0.39 0.19 0.00 0.00 0.01 0.02 0.06
-3.0: 0.53 0.28 0.00 0.00 0.01 0.02 0.07
-2.8: 0.63 0.33 0.00 0.00 0.01 0.02 0.10
-2.6: 0.78 0.47 0.00 0.00 0.01 0.03 0.08
-2.4: 0.90 0.58 0.00 0.00 0.01 0.04 0.05
-2.2: 1.19 0.74 0.00 0.00 0.01 0.04 0.10
-2.0: 1.37 0.85 0.01 0.00 0.01 0.03 0.14
-1.8: 1.44 0.96 0.01 0.00 0.01 0.03 0.09
-1.6: 1.75 1.23 0.01 0.00 0.01 0.05 0.07
-1.4: 1.23 0.86 0.00 0.00 0.00 0.04 0.07
-1.2: 0.26 0.15 0.00 0.00 0.00 0.01 0.06
-1.0: 0.24 0.10 0.00 0.00 0.00 0.00 0.08
-0.8: 0.30 0.12 0.00 0.00 0.00 0.00 0.09
-0.6: 0.11 0.05 0.00 0.00 0.00 0.00 0.01
-0.4: 0.01 0.00 0.00 0.00 0.00 0.00 0.00
-0.2: 0.05 0.01 0.00 0.00 0.00 0.00 0.01
0.0: 0.11 0.03 0.00 0.00 0.00 0.00 0.03
0.2: 0.01 0.00 0.00 0.00 0.00 0.00 0.00
2.2: 0.01 0.00 0.00 0.00 0.00 0.00 0.00
2.4: 0.01 0.00 0.00 0.00 0.00 0.00 0.00
2.6: 0.06 0.02 0.00 0.01 0.00 0.00 0.00
2.8: 0.11 0.03 0.00 0.02 0.00 0.00 0.01
3.0: 0.09 0.03 0.00 0.02 0.00 0.00 0.00
3.2: 0.02 0.01 0.00 0.00 0.00 0.00 0.00
3.4: 0.12 0.03 0.00 0.02 0.00 0.00 0.01
3.6: 0.21 0.06 0.00 0.04 0.00 0.00 0.01
3.8: 0.16 0.05 0.00 0.04 0.00 0.00 0.00
4.0: 0.14 0.04 0.00 0.03 0.00 0.00 0.00
4.2: 0.18 0.06 0.00 0.04 0.00 0.00 0.00
4.4: 0.23 0.07 0.00 0.05 0.00 0.00 0.01
4.6: 0.22 0.07 0.00 0.05 0.00 0.00 0.01
4.8: 0.27 0.10 0.00 0.07 0.00 0.00 0.01
5.0: 0.37 0.14 0.00 0.10 0.00 0.00 0.01
5.2: 0.34 0.12 0.01 0.09 0.00 0.00 0.01
5.4: 0.15 0.05 0.00 0.03 0.00 0.00 0.00
5.6: 0.10 0.02 0.00 0.01 0.00 0.00 0.00
5.8: 0.12 0.02 0.00 0.01 0.00 0.00 0.00
6.0: 0.10 0.01 0.00 0.00 0.01 0.00 0.00
6.2: 0.12 0.01 0.00 0.00 0.01 0.00 0.00
6.4: 0.17 0.02 0.01 0.00 0.02 0.00 0.00
6.6: 0.32 0.03 0.02 0.01 0.03 0.00 0.00
6.8: 0.28 0.03 0.02 0.01 0.03 0.00 0.00
7.0: 0.15 0.02 0.01 0.00 0.02 0.00 0.00
7.2: 0.22 0.02 0.02 0.00 0.05 0.00 0.00
7.4: 0.45 0.05 0.04 0.00 0.10 0.00 0.00
7.6: 0.52 0.06 0.05 0.00 0.11 0.00 0.00
7.8: 0.61 0.07 0.07 0.00 0.11 0.01 0.00
8.0: 0.59 0.07 0.10 0.00 0.08 0.01 0.00
8.2: 0.55 0.06 0.12 0.00 0.06 0.00 0.00
8.4: 0.46 0.05 0.11 0.00 0.05 0.00 0.00
8.6: 0.45 0.05 0.12 0.00 0.05 0.00 0.00
8.8: 0.44 0.05 0.11 0.00 0.05 0.00 0.00
9.0: 0.49 0.06 0.12 0.00 0.06 0.00 0.00
9.2: 0.52 0.07 0.13 0.00 0.08 0.01 0.00
9.4: 0.50 0.06 0.13 0.00 0.08 0.01 0.00
9.6: 0.49 0.06 0.13 0.00 0.08 0.01 0.00
9.8: 0.36 0.05 0.09 0.00 0.06 0.01 0.00

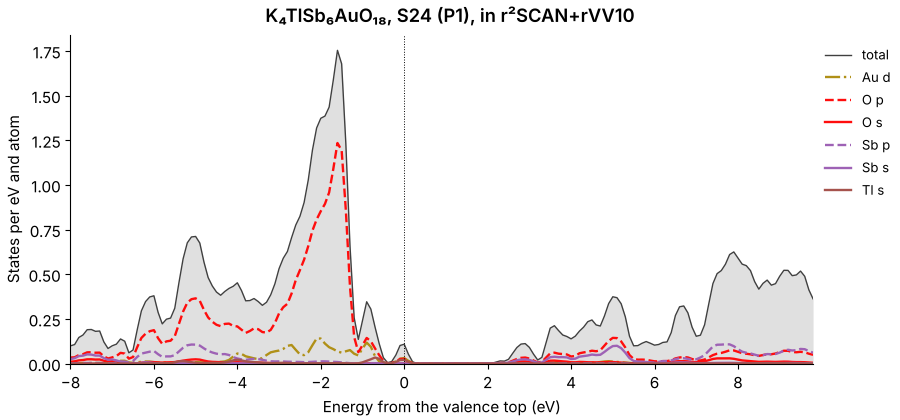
Density of states of S24, smeared by 0.1 eV. The gap on the k-mesh is 2.30 eV. The valence top has most weight on Au d, and the conduction bottom on Sb s. No bands along a path were calculated for this cell of 60 atoms.

S28, an ordered state, has 60 atoms in the cell that was calculated.
Its relaxation, from the learned potential's structure, with the volume in Å³/atom, the pressure in GPa, the largest force in eV/Å and the energy in meV/atom above the last step's:
15.271 +2.48 0.379 +2.48
15.454 +0.17 0.020 +0.02
15.477 +0.08 0.010 0.00
Relaxed:
P1; a 9.285, b 9.312, c 12.764, α 83.0, β 76.0, γ 60.1
K 0.367 0.225 0.710
K 0.674 0.225 0.790
K 0.687 0.563 0.713
K 0.822 0.564 0.250
K 0.000 0.559 0.787
K 0.026 0.889 0.715
K 0.186 0.215 0.251
K 0.334 0.892 0.787
Tl 0.477 0.343 0.250
Tl 0.304 0.809 0.250
Sb 0.934 0.229 0.994
Sb 0.269 0.225 0.990
Sb 0.763 0.229 0.503
Sb 0.766 0.886 0.505
Sb 0.267 0.555 0.995
Sb 0.600 0.556 0.996
Sb 0.095 0.556 0.502
Sb 0.092 0.226 0.515
Sb 0.596 0.890 0.991
Sb 0.937 0.884 0.000
Sb 0.423 0.891 0.505
Sb 0.427 0.557 0.509
Au 0.932 0.017 0.250
Au 0.636 0.973 0.250
O 0.500 0.090 0.898
O 0.367 0.627 0.087
O 0.589 0.356 0.415
O 0.987 0.017 0.087
O 0.935 0.757 0.596
O 0.669 0.090 0.591
O 0.232 0.424 0.898
O 0.564 0.754 0.900
O 0.876 0.017 0.413
O 0.703 0.352 0.086
O 0.584 0.972 0.414
O 0.926 0.157 0.601
O 0.164 0.158 0.899
O 0.694 0.971 0.087
O 0.916 0.685 0.414
O 0.316 0.349 0.082
O 0.266 0.088 0.602
O 0.994 0.429 0.602
O 0.830 0.826 0.906
O 0.829 0.425 0.900
O 0.201 0.348 0.419
O 0.031 0.681 0.086
O 0.922 0.305 0.419
O 0.261 0.491 0.598
O 0.499 0.490 0.903
O 0.034 0.303 0.082
O 0.245 0.022 0.421
O 0.643 0.689 0.085
O 0.597 0.422 0.601
O 0.329 0.757 0.601
O 0.898 0.086 0.910
O 0.164 0.759 0.904
O 0.531 0.688 0.416
O 0.364 0.019 0.080
O 0.258 0.628 0.414
O 0.595 0.827 0.594
K has 6 O at 2.55–2.99 Å; Tl has 6 O at 2.60–3.07 Å; Sb has 6 O at 1.97–2.08 Å; Au has 2 O at 2.02–2.03 Å.
By those neighbours, the K polyhedra share edges with one another and form isolated groups and sheets; the Tl polyhedra share edges with one another and form isolated groups; the Sb polyhedra share edges with one another and form sheets; no two Au share an anion. All the bonds between cations and anions together form a three-dimensional network.

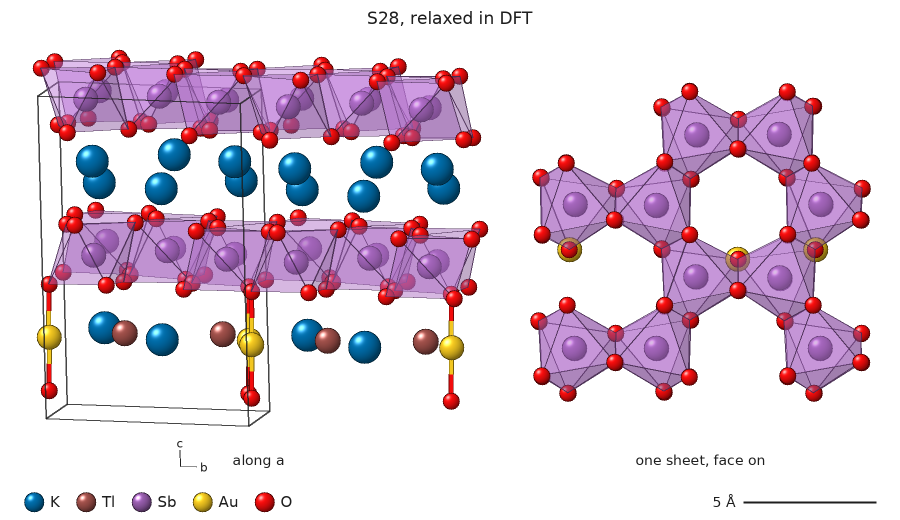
S28, relaxed in DFT, seen along a (left) and as one sheet, face on (right), with its conventional cell outlined. Polyhedra are drawn round Sb, and the bonds of K and Tl are left out.

Volume 15.48 Å³/atom. Energy +1.1 meV/atom above DFT's lowest, where the learned potential had +1.7 above its own lowest of these.
On the final k-mesh, 3×3×2, the largest force is 0.023 eV/Å.
The gap is 2.25 eV, and the smallest direct one 2.36 eV.
The valence top lies at k = (0.333, 0.333, 0.000) in the calculated cell's axes, and is 34% Au d, 30% O p, 25% Tl s and 6% Au s. Its inverse masses along x, y and z are 0.44, 0.30 and 0.04 per electron mass.
The conduction bottom lies at k = (0.000, 0.000, 0.500) in the calculated cell's axes, and is 33% Sb s, 31% O p, 19% O s and 9% K s. Its inverse masses along x, y and z are 2.49, 2.48 and 0.13 per electron mass.
The relaxation and the bands in r²SCAN+rVV10 took 10852 s on 16 CPU cores (AMD EPYC).
In our DFT code, on that code's own k-mesh, r²SCAN without rVV10 gives a gap of 2.23 eV and the hybrid with 28.8% exact exchange 4.14 eV. That share is 1/ε∞, with ε∞ = 3.48 from r²SCAN's linear response for F1-1, since this one's own ε∞ wasn't calculated. Adding the shift gives 4.17 eV.
The density of states per eV and atom, smeared by 0.1 eV, against the energy in eV from the valence top. An orbital's share counts only what lies in the atoms' spheres. Energies with no states are left out. Columns: total, O p, K d, Sb s, Sb p, Sb d, Au d.
-8.0: 0.10 0.03 0.00 0.03 0.00 0.00 0.00
-7.8: 0.16 0.05 0.00 0.05 0.00 0.00 0.00
-7.6: 0.20 0.07 0.00 0.05 0.00 0.00 0.00
-7.4: 0.19 0.06 0.00 0.05 0.00 0.00 0.00
-7.2: 0.08 0.03 0.00 0.02 0.00 0.00 0.00
-7.0: 0.11 0.04 0.00 0.02 0.00 0.00 0.00
-6.8: 0.14 0.06 0.00 0.01 0.01 0.00 0.02
-6.6: 0.05 0.02 0.00 0.00 0.01 0.00 0.00
-6.4: 0.26 0.13 0.00 0.00 0.05 0.00 0.01
-6.2: 0.38 0.18 0.00 0.01 0.07 0.00 0.01
-6.0: 0.33 0.16 0.00 0.00 0.06 0.00 0.01
-5.8: 0.23 0.11 0.00 0.00 0.04 0.00 0.01
-5.6: 0.31 0.15 0.00 0.00 0.05 0.00 0.01
-5.4: 0.55 0.27 0.00 0.00 0.08 0.01 0.01
-5.2: 0.64 0.33 0.00 0.00 0.10 0.01 0.01
-5.0: 0.74 0.38 0.00 0.00 0.11 0.01 0.01
-4.8: 0.51 0.27 0.00 0.00 0.08 0.01 0.01
-4.6: 0.40 0.21 0.00 0.00 0.06 0.01 0.01
-4.4: 0.41 0.22 0.00 0.00 0.05 0.01 0.01
-4.2: 0.45 0.22 0.00 0.00 0.04 0.01 0.04
-4.0: 0.41 0.19 0.00 0.00 0.02 0.01 0.06
-3.8: 0.31 0.17 0.00 0.00 0.02 0.01 0.03
-3.6: 0.32 0.18 0.00 0.00 0.03 0.01 0.02
-3.4: 0.32 0.17 0.00 0.00 0.02 0.01 0.03
-3.2: 0.47 0.23 0.00 0.00 0.01 0.02 0.08
-3.0: 0.58 0.32 0.00 0.00 0.01 0.03 0.07
-2.8: 0.65 0.35 0.00 0.00 0.01 0.03 0.10
-2.6: 0.85 0.53 0.00 0.00 0.01 0.04 0.07
-2.4: 0.99 0.63 0.00 0.00 0.01 0.04 0.06
-2.2: 1.28 0.79 0.01 0.00 0.01 0.03 0.12
-2.0: 1.37 0.88 0.01 0.00 0.01 0.03 0.12
-1.8: 1.52 1.04 0.01 0.00 0.01 0.04 0.08
-1.6: 1.73 1.23 0.01 0.00 0.01 0.05 0.07
-1.4: 0.85 0.58 0.00 0.00 0.00 0.02 0.07
-1.2: 0.14 0.07 0.00 0.00 0.00 0.00 0.04
-1.0: 0.33 0.14 0.00 0.00 0.00 0.00 0.12
-0.8: 0.12 0.05 0.00 0.00 0.00 0.00 0.05
-0.6: 0.03 0.01 0.00 0.00 0.00 0.00 0.00
-0.4: 0.12 0.05 0.00 0.00 0.00 0.00 0.01
-0.2: 0.09 0.03 0.00 0.00 0.00 0.00 0.02
0.0: 0.09 0.02 0.00 0.00 0.00 0.00 0.03
0.2: 0.01 0.00 0.00 0.00 0.00 0.00 0.00
2.2: 0.01 0.00 0.00 0.00 0.00 0.00 0.00
2.4: 0.02 0.00 0.00 0.00 0.00 0.00 0.00
2.6: 0.08 0.02 0.00 0.02 0.00 0.00 0.00
2.8: 0.11 0.03 0.00 0.02 0.00 0.00 0.01
3.0: 0.07 0.02 0.00 0.02 0.00 0.00 0.00
3.2: 0.06 0.02 0.00 0.01 0.00 0.00 0.00
3.4: 0.14 0.04 0.00 0.02 0.00 0.00 0.01
3.6: 0.20 0.06 0.00 0.04 0.00 0.00 0.01
3.8: 0.19 0.06 0.00 0.04 0.00 0.00 0.00
4.0: 0.13 0.04 0.00 0.03 0.00 0.00 0.00
4.2: 0.18 0.06 0.00 0.04 0.00 0.00 0.00
4.4: 0.17 0.05 0.00 0.04 0.00 0.00 0.00
4.6: 0.22 0.08 0.00 0.05 0.00 0.00 0.01
4.8: 0.33 0.12 0.00 0.08 0.00 0.00 0.01
5.0: 0.39 0.15 0.00 0.11 0.00 0.00 0.01
5.2: 0.30 0.11 0.00 0.08 0.00 0.00 0.01
5.4: 0.09 0.03 0.00 0.02 0.00 0.00 0.00
5.6: 0.10 0.02 0.00 0.01 0.00 0.00 0.00
5.8: 0.06 0.01 0.00 0.00 0.00 0.00 0.00
6.0: 0.06 0.01 0.00 0.00 0.01 0.00 0.00
6.2: 0.15 0.02 0.00 0.00 0.02 0.00 0.00
6.4: 0.22 0.02 0.01 0.00 0.02 0.00 0.00
6.6: 0.36 0.04 0.02 0.01 0.03 0.00 0.00
6.8: 0.27 0.03 0.01 0.01 0.02 0.00 0.00
7.0: 0.17 0.02 0.01 0.00 0.02 0.00 0.00
7.2: 0.30 0.03 0.03 0.00 0.06 0.00 0.00
7.4: 0.48 0.05 0.04 0.00 0.10 0.00 0.00
7.6: 0.57 0.07 0.06 0.00 0.11 0.01 0.00
7.8: 0.63 0.07 0.09 0.00 0.10 0.01 0.00
8.0: 0.57 0.06 0.11 0.00 0.07 0.00 0.00
8.2: 0.51 0.05 0.11 0.00 0.06 0.00 0.00
8.4: 0.42 0.05 0.10 0.00 0.05 0.00 0.00
8.6: 0.44 0.05 0.11 0.00 0.05 0.00 0.00
8.8: 0.44 0.05 0.11 0.00 0.05 0.00 0.00
9.0: 0.47 0.06 0.11 0.00 0.06 0.00 0.00
9.2: 0.49 0.07 0.12 0.00 0.07 0.01 0.00
9.4: 0.47 0.06 0.11 0.00 0.08 0.01 0.00
9.6: 0.48 0.07 0.11 0.00 0.08 0.01 0.00
9.8: 0.39 0.06 0.09 0.00 0.07 0.01 0.00

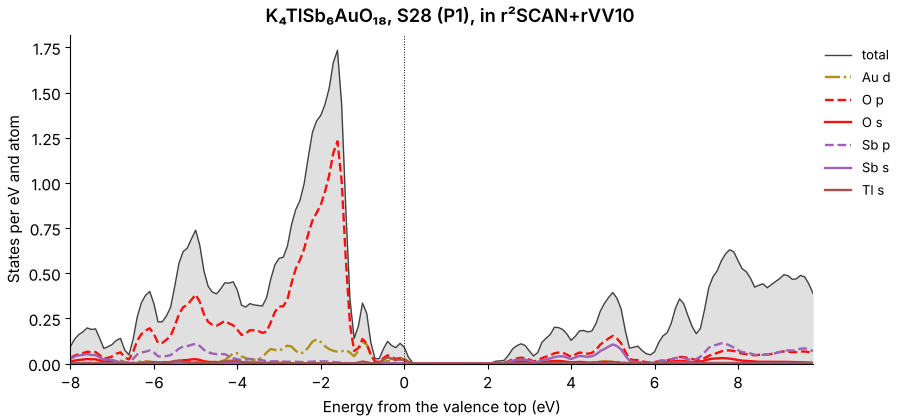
Density of states of S28, smeared by 0.1 eV. The gap on the k-mesh is 2.25 eV. The valence top has most weight on Au d, and the conduction bottom on Sb s. No bands along a path were calculated for this cell of 60 atoms.

S33, an ordered state, has 60 atoms in the cell that was calculated.
Its relaxation, from the learned potential's structure, with the volume in Å³/atom, the pressure in GPa, the largest force in eV/Å and the energy in meV/atom above the last step's:
15.463 +2.45 0.365 +2.52
15.729 +1.23 0.370 +2.13
15.653 +0.06 0.036 +0.04
15.652 0.00 0.024 0.00
Relaxed:
P1; a 9.269, b 9.315, c 13.347, α 70.3, β 83.4, γ 60.2
K 0.037 0.344 0.264
K 0.005 0.306 0.789
K 0.003 0.009 0.711
K 0.711 0.754 0.235
K 0.304 0.559 0.264
K 0.232 0.968 0.237
K 0.354 0.629 0.791
K 0.339 0.342 0.708
Tl 0.678 0.957 0.804
Tl 0.673 0.694 0.694
Sb 0.987 0.788 0.497
Sb 0.359 0.188 0.999
Sb 0.648 0.135 0.497
Sb 0.364 0.854 0.998
Sb 0.646 0.463 0.498
Sb 0.034 0.850 0.003
Sb 0.316 0.790 0.501
Sb 0.032 0.522 0.998
Sb 0.309 0.126 0.503
Sb 0.699 0.522 0.006
Sb 0.980 0.462 0.499
Sb 0.705 0.183 0.998
Au 0.503 0.156 0.249
Au 0.822 0.154 0.250
O 0.448 0.938 0.087
O 0.788 0.883 0.581
O 0.182 0.759 0.410
O 0.895 0.101 0.908
O 0.223 0.832 0.908
O 0.503 0.215 0.089
O 0.059 0.542 0.592
O 0.286 0.105 0.906
O 0.833 0.935 0.087
O 0.851 0.050 0.409
O 0.558 0.383 0.410
O 0.458 0.146 0.586
O 0.116 0.600 0.091
O 0.457 0.543 0.592
O 0.841 0.438 0.409
O 0.560 0.770 0.911
O 0.890 0.496 0.913
O 0.173 0.878 0.090
O 0.731 0.211 0.587
O 0.954 0.772 0.908
O 0.501 0.604 0.090
O 0.508 0.714 0.409
O 0.227 0.044 0.414
O 0.123 0.813 0.590
O 0.796 0.261 0.091
O 0.119 0.212 0.594
O 0.509 0.097 0.409
O 0.167 0.269 0.088
O 0.553 0.171 0.910
O 0.837 0.554 0.090
O 0.392 0.875 0.593
O 0.622 0.433 0.918
O 0.225 0.437 0.907
O 0.178 0.375 0.412
O 0.899 0.712 0.409
O 0.788 0.483 0.591
K has 6 O at 2.57–3.05 Å; Tl has 3 O at 2.47–2.56 Å; Sb has 6 O at 1.97–2.07 Å; Au has 2 O at 2.00–2.02 Å.
By those neighbours, the K polyhedra share edges with one another and form chains and sheets; no two Tl share an anion; the Sb polyhedra share edges with one another and form sheets; no two Au share an anion. All the bonds between cations and anions together form a three-dimensional network.

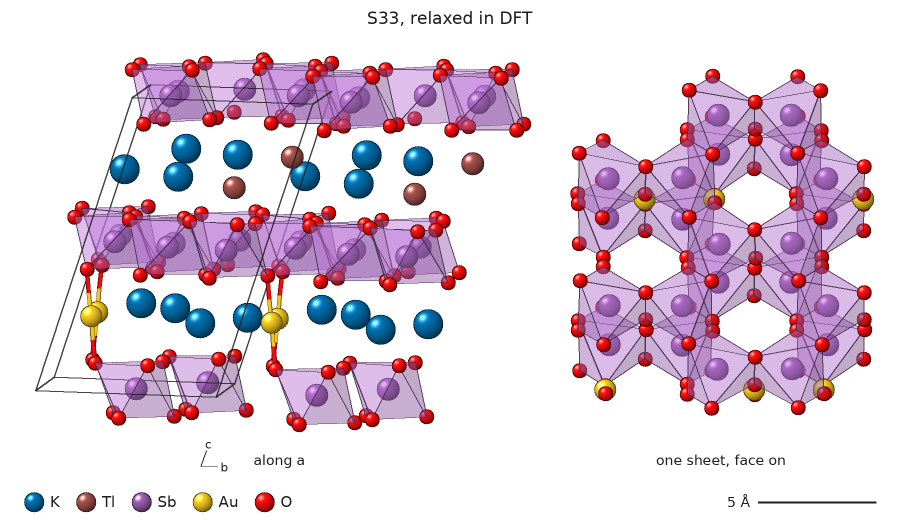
S33, relaxed in DFT, seen along a (left) and as one sheet, face on (right), with its conventional cell outlined. Polyhedra are drawn round Sb, and the bonds of K and Tl are left out.

Volume 15.65 Å³/atom. Energy +2.5 meV/atom above DFT's lowest, where the learned potential had +1.8 above its own lowest of these.
On the final k-mesh, 3×3×2, the largest force is 0.022 eV/Å.
The gap is 2.38 eV, and the smallest direct one 2.48 eV.
The valence top lies at k = (0.333, 0.000, 0.000) in the calculated cell's axes, and is 44% O p, 34% Tl s, 11% Au d and 4% Au s. Its inverse masses along x, y and z are 0.11, 0.11 and 0.31 per electron mass.
The conduction bottom lies at k = (0.000, 0.000, 0.500) in the calculated cell's axes, and is 31% O p, 29% Sb s, 18% O s, 8% Au d and 5% K s. Its inverse masses along x, y and z are 2.00, 1.83 and 1.07 per electron mass.
The relaxation and the bands in r²SCAN+rVV10 took 10885 s on 16 CPU cores (AMD EPYC).
In our DFT code, on that code's own k-mesh, r²SCAN without rVV10 gives a gap of 2.40 eV and the hybrid with 28.8% exact exchange 4.30 eV. That share is 1/ε∞, with ε∞ = 3.48 from r²SCAN's linear response for F1-1, since this one's own ε∞ wasn't calculated. Adding the shift gives 4.29 eV.
The density of states per eV and atom, smeared by 0.1 eV, against the energy in eV from the valence top. An orbital's share counts only what lies in the atoms' spheres. Energies with no states are left out. Columns: total, O p, K d, Sb s, Sb p, Au d.
-8.0: 0.14 0.05 0.00 0.04 0.00 0.01
-7.8: 0.10 0.03 0.00 0.02 0.00 0.00
-7.6: 0.16 0.05 0.00 0.04 0.00 0.00
-7.4: 0.20 0.07 0.00 0.05 0.00 0.00
-7.2: 0.18 0.06 0.00 0.04 0.00 0.00
-7.0: 0.14 0.05 0.00 0.03 0.00 0.00
-6.8: 0.06 0.02 0.00 0.01 0.00 0.00
-6.6: 0.13 0.06 0.00 0.01 0.01 0.02
-6.4: 0.04 0.02 0.00 0.00 0.01 0.00
-6.2: 0.26 0.13 0.00 0.00 0.05 0.01
-6.0: 0.36 0.17 0.00 0.01 0.06 0.01
-5.8: 0.36 0.17 0.00 0.00 0.07 0.01
-5.6: 0.27 0.13 0.00 0.00 0.04 0.00
-5.4: 0.31 0.15 0.00 0.00 0.05 0.00
-5.2: 0.47 0.24 0.00 0.00 0.07 0.01
-5.0: 0.62 0.32 0.00 0.00 0.09 0.01
-4.8: 0.72 0.37 0.00 0.00 0.11 0.01
-4.6: 0.53 0.28 0.00 0.00 0.08 0.01
-4.4: 0.45 0.24 0.00 0.00 0.06 0.01
-4.2: 0.42 0.23 0.00 0.00 0.06 0.01
-4.0: 0.45 0.24 0.00 0.00 0.05 0.02
-3.8: 0.30 0.15 0.00 0.00 0.02 0.03
-3.6: 0.33 0.17 0.00 0.00 0.02 0.04
-3.4: 0.35 0.20 0.00 0.00 0.03 0.02
-3.2: 0.38 0.21 0.00 0.00 0.02 0.03
-3.0: 0.40 0.20 0.00 0.00 0.01 0.06
-2.8: 0.50 0.26 0.00 0.00 0.01 0.06
-2.6: 0.54 0.32 0.00 0.00 0.01 0.04
-2.4: 0.80 0.47 0.00 0.00 0.01 0.09
-2.2: 1.07 0.67 0.00 0.00 0.01 0.08
-2.0: 1.18 0.77 0.00 0.00 0.01 0.05
-1.8: 1.41 0.91 0.01 0.00 0.01 0.10
-1.6: 1.64 1.04 0.01 0.00 0.01 0.18
-1.4: 1.67 1.15 0.01 0.00 0.01 0.10
-1.2: 0.88 0.60 0.00 0.00 0.00 0.06
-1.0: 0.29 0.14 0.00 0.00 0.00 0.08
-0.8: 0.15 0.06 0.00 0.00 0.00 0.05
-0.6: 0.32 0.13 0.00 0.00 0.00 0.11
-0.4: 0.10 0.04 0.00 0.00 0.00 0.03
-0.2: 0.17 0.04 0.00 0.00 0.00 0.05
0.0: 0.13 0.05 0.00 0.00 0.00 0.02
0.2: 0.01 0.00 0.00 0.00 0.00 0.00
2.4: 0.01 0.00 0.00 0.00 0.00 0.00
2.6: 0.01 0.00 0.00 0.00 0.00 0.00
2.8: 0.09 0.03 0.00 0.02 0.00 0.00
3.0: 0.04 0.01 0.00 0.01 0.00 0.00
3.2: 0.11 0.03 0.00 0.02 0.00 0.00
3.4: 0.05 0.02 0.00 0.01 0.00 0.00
3.6: 0.09 0.03 0.00 0.02 0.00 0.00
3.8: 0.15 0.05 0.00 0.04 0.00 0.00
4.0: 0.16 0.06 0.00 0.04 0.00 0.00
4.2: 0.18 0.06 0.00 0.04 0.00 0.00
4.4: 0.10 0.04 0.00 0.02 0.00 0.00
4.6: 0.15 0.05 0.00 0.03 0.00 0.00
4.8: 0.29 0.09 0.01 0.07 0.00 0.01
5.0: 0.31 0.10 0.01 0.07 0.00 0.01
5.2: 0.40 0.13 0.01 0.09 0.01 0.02
5.4: 0.37 0.12 0.01 0.08 0.01 0.01
5.6: 0.23 0.06 0.01 0.03 0.00 0.01
5.8: 0.20 0.04 0.01 0.02 0.00 0.00
6.0: 0.19 0.03 0.01 0.01 0.01 0.00
6.2: 0.17 0.02 0.01 0.01 0.01 0.00
6.4: 0.19 0.02 0.01 0.00 0.01 0.00
6.6: 0.18 0.02 0.01 0.00 0.01 0.00
6.8: 0.19 0.02 0.01 0.00 0.02 0.00
7.0: 0.24 0.02 0.02 0.00 0.03 0.00
7.2: 0.27 0.02 0.03 0.00 0.04 0.00
7.4: 0.32 0.03 0.03 0.00 0.06 0.00
7.6: 0.38 0.04 0.04 0.00 0.08 0.00
7.8: 0.49 0.06 0.05 0.00 0.10 0.00
8.0: 0.53 0.07 0.07 0.00 0.09 0.00
8.2: 0.54 0.07 0.09 0.00 0.08 0.00
8.4: 0.47 0.06 0.08 0.00 0.07 0.00
8.6: 0.45 0.06 0.08 0.00 0.06 0.00
8.8: 0.41 0.05 0.08 0.00 0.06 0.00
9.0: 0.42 0.05 0.08 0.00 0.06 0.00
9.2: 0.44 0.06 0.09 0.00 0.07 0.00
9.4: 0.39 0.05 0.08 0.00 0.07 0.00
9.6: 0.41 0.05 0.09 0.00 0.07 0.00
9.8: 0.50 0.07 0.13 0.00 0.08 0.00
10.0: 0.44 0.06 0.11 0.00 0.07 0.00

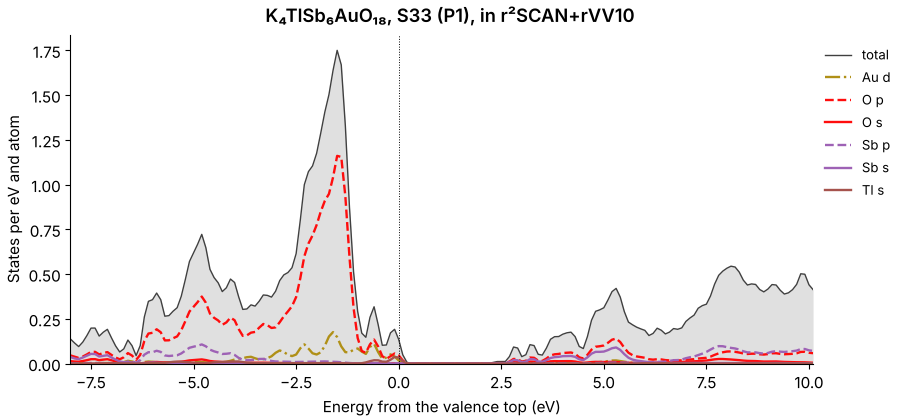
Density of states of S33, smeared by 0.1 eV. The gap on the k-mesh is 2.38 eV. The valence top has most weight on O p, and the conduction bottom on O p. No bands along a path were calculated for this cell of 60 atoms.

S68, an ordered state, has 60 atoms in the cell that was calculated.
Relaxed:
P1; a 9.285, b 9.296, c 12.630, α 95.3, β 90.8, γ 119.8
K 0.816 0.237 0.211
K 0.824 0.589 0.291
K 0.150 0.903 0.208
K 0.868 0.346 0.764
K 0.153 0.209 0.735
K 0.172 0.261 0.293
K 0.076 0.804 0.769
K 0.535 0.001 0.724
Tl 0.494 0.919 0.306
Tl 0.489 0.583 0.196
Sb 0.132 0.204 0.003
Sb 0.128 0.536 0.006
Sb 0.852 0.962 0.503
Sb 0.523 0.633 0.505
Sb 0.467 0.877 0.996
Sb 0.462 0.204 0.999
Sb 0.176 0.627 0.501
Sb 0.851 0.295 0.499
Sb 0.796 0.535 0.001
Sb 0.799 0.878 0.996
Sb 0.517 0.291 0.502
Sb 0.183 0.962 0.502
Au 0.329 0.605 0.754
Au 0.651 0.580 0.752
O 0.653 0.853 0.591
O 0.276 0.757 0.087
O 0.996 0.987 0.909
O 0.713 0.743 0.415
O 0.319 0.563 0.594
O 0.209 0.421 0.097
O 0.326 0.269 0.915
O 0.772 0.077 0.409
O 0.047 0.320 0.916
O 0.043 0.016 0.410
O 0.609 0.518 0.594
O 0.939 0.490 0.098
O 0.985 0.514 0.590
O 0.605 0.424 0.092
O 0.328 0.646 0.913
O 0.042 0.410 0.409
O 0.656 0.231 0.589
O 0.546 0.091 0.088
O 0.660 0.935 0.907
O 0.103 0.745 0.409
O 0.374 0.983 0.908
O 0.374 0.681 0.418
O 0.933 0.183 0.591
O 0.272 0.151 0.094
O 0.327 0.179 0.591
O 0.939 0.089 0.092
O 0.661 0.316 0.913
O 0.373 0.075 0.408
O 0.994 0.911 0.594
O 0.872 0.754 0.086
O 0.993 0.596 0.915
O 0.439 0.414 0.420
O 0.709 0.648 0.909
O 0.707 0.347 0.409
O 0.265 0.845 0.591
O 0.604 0.815 0.084
K has 5 or 6 O at 2.53–3.10 Å; Tl has 3 O at 2.47–2.53 Å; Sb has 6 O at 1.97–2.08 Å; Au has 2 O at 2.00–2.02 Å.
By those neighbours, the K polyhedra share corners and edges with one another and form chains and sheets; no two Tl share an anion; the Sb polyhedra share edges with one another and form sheets; no two Au share an anion. All the bonds between cations and anions together form a three-dimensional network.
Volume 15.67 Å³/atom. Energy +3.4 meV/atom above DFT's lowest, where the learned potential had +2.5 above its own lowest of these.
On the final k-mesh, 3×3×2, the largest force is 0.021 eV/Å.
The gap is 2.40 eV, and the smallest direct one 2.48 eV.
The valence top lies at k = (0.333, 0.000, 0.000) in the calculated cell's axes, and is 48% O p, 40% Tl s and 3% Au d. Its inverse masses along x, y and z are 0.15, 0.21 and 0.13 per electron mass.
The conduction bottom lies at k = (0.000, 0.000, 0.500) in the calculated cell's axes, and is 31% O p, 29% Sb s, 18% O s, 8% Au d and 6% K s. Its inverse masses along x, y and z are 1.95, 1.91 and 1.03 per electron mass.
The relaxation and the bands in r²SCAN+rVV10 took 16000 s on 16 CPU cores (Intel(R) Xeon(R) Processor).
In our DFT code, on that code's own k-mesh, r²SCAN without rVV10 gives a gap of 2.41 eV and the hybrid with 28.8% exact exchange 4.31 eV. That share is 1/ε∞, with ε∞ = 3.48 from r²SCAN's linear response for F1-1, since this one's own ε∞ wasn't calculated. Adding the shift gives 4.29 eV.
